# The electronic structure of KAsPo3, state by state

The nominal charges in KAsPo3 are K +1, As +5 and Po -2. A search with the open learned potential PET-MAD (pet-mad-s v1.6.0), an open potential that learned r²SCAN found its low states, of which a few were chosen to stand for the rest. The states were relaxed in DFT (VASP 6.6.1, r²SCAN+rVV10, PAW, a cutoff of 600 eV, no spin-orbit coupling and no U), keeping their symmetry. They were picked by the potential's energies, as the lowest states of the close polymorphs and of some unlike ones, so some low states are left out. The relaxations used a coarser k-mesh than the final energies and bands. A structure is given by its space group, its conventional cell in Å and degrees, and one atom of each site, with its Wyckoff position and fractional coordinates. Wave vectors and meshes refer to the primitive cell that was calculated, which isn't always the one printed. An atom's neighbours are those within 1.2 times the distance of its nearest, with each distance scaled by the two atoms' covalent radii, and any within the sum of those radii.

S1, an ordered state, has 10 atoms in the cell that was calculated.
Its relaxation, from the learned potential's structure, with the volume in Å³/atom, the pressure in GPa, the largest force in eV/Å and the energy in meV/atom above the last step's:
39.020 -0.27 0.354 +2.72
38.243 +0.07 0.312 +2.36
38.263 -0.16 0.462 +0.78
37.514 -0.07 0.426 +1.93
37.081 +0.41 0.696 +2.83
37.432 +0.33 0.426 +0.31
38.135 -0.55 0.234 -3.66
37.138 +0.07 0.265 -5.75
36.785 +0.42 0.366 -4.07
37.751 -0.27 0.302 -6.09
37.197 +0.08 0.168 -7.08
36.989 +0.05 0.244 -7.29
37.208 +0.04 0.197 -7.06
37.282 -0.07 0.135 -8.12
37.205 +0.05 0.169 -7.18
37.083 -0.01 0.068 -8.60
36.988 +0.10 0.129 -8.40
37.143 +0.04 0.032 -8.85
37.141 +0.01 0.026 -8.90
37.145 -0.01 0.017 -8.93
37.145 +0.06 0.136 +3.61
36.406 +0.39 0.218 +4.83
37.105 -0.16 0.188 +3.01
37.014 +0.29 0.341 +4.15
37.121 -0.19 0.420 +6.35
37.105 -0.16 0.300 +0.77
37.851 -0.54 0.331 +2.65
36.730 +0.47 0.381 -3.53
36.938 +0.17 0.316 -3.57
37.586 -0.34 0.431 -0.78
37.251 -0.03 0.361 -4.08
37.424 -0.20 0.328 -2.61
37.132 -0.03 0.306 -7.16
36.980 +0.25 0.320 -5.34
37.142 -0.04 0.171 -7.59
37.228 -0.08 0.104 -8.34
36.913 +0.14 0.101 -8.51
37.131 -0.01 0.059 -8.83
37.112 -0.04 0.038 -8.87
37.054 +0.02 0.018 -8.92
37.054 +0.09 0.133 +3.48
36.316 +0.45 0.199 +4.80
37.073 -0.14 0.164 +2.86
37.046 +0.09 0.201 +2.26
37.267 -0.24 0.387 +6.71
37.233 +0.12 0.329 +3.77
37.200 -0.10 0.281 +4.26
37.259 -0.08 0.163 +1.12
37.172 +0.01 0.283 +2.22
37.152 +0.03 0.102 +0.28
37.154 -0.01 0.063 +0.13
37.186 +0.01 0.029 +0.02
37.188 0.00 0.030 +0.01
37.183 +0.01 0.011 0.00
Relaxed:
P-1; a 6.460, b 6.649, c 9.534, α 70.9, β 78.3, γ 75.8
K 2i 0.309 0.924 0.258
Po 2i 0.810 0.091 0.121
Po 2i 0.575 0.364 0.366
Po 2i 0.934 0.558 0.670
As 2i 0.817 0.513 0.975
K has 7 or 8 Po at 3.51–4.21 Å (uncounted ones from 4.22); As has 2 Po at 2.71–2.79 Å; As–As contacts of 2.45 Å.
By those neighbours, the K polyhedra share corners and edges with one another and form a three-dimensional network; no two As share an anion. All the bonds between cations and anions together form a three-dimensional network.

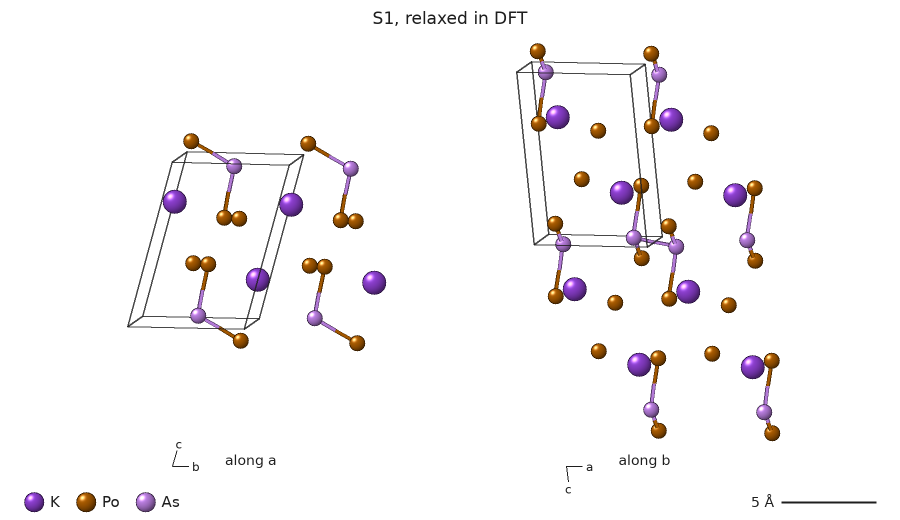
S1, relaxed in DFT, seen along a (left) and along b (right), with its conventional cell outlined. The bonds of K are left out.

Volume 37.18 Å³/atom. Energy 0.0 meV/atom above DFT's lowest, where the learned potential had 0.0 above its own lowest of these.
On the final k-mesh, 6×6×4, the largest force is 0.011 eV/Å.
It is a metal, with 0.155 states per eV and atom at the Fermi level, whose weight in the atoms' spheres is 79% Po p, 8% Po s, 7% As p and 3% Po d.
The relaxation and the bands in r²SCAN+rVV10 took 4133 s on 60 CPU cores (AMD EPYC), not counting earlier runs of it.
The bands nearest the Fermi level, in eV from it:
Γ: -2.26 -2.18 -2.14 -1.60 -1.27 -1.16 -1.04 -1.00 1.26 1.70 1.83 2.12 2.28 2.68 2.96 3.27
X: -2.52 -2.26 -2.08 -1.84 -1.44 -0.83 -0.75 0.20 0.74 1.00 1.56 1.92 2.46 2.61 3.04 3.63
Y: -2.33 -2.24 -2.23 -1.87 -1.23 -1.19 -1.17 -0.56 -0.48 0.65 0.77 1.41 1.48 1.87 2.18 2.71
Z: -2.66 -2.37 -1.75 -1.49 -1.46 -1.18 -0.80 0.84 0.91 1.12 1.44 2.10 2.20 2.75 2.78 3.35
R: -2.37 -2.01 -1.88 -1.59 -1.34 -1.23 -0.90 -0.69 -0.47 0.58 0.92 0.96 1.39 1.66 2.08 2.82
T: -2.27 -2.05 -1.81 -1.72 -1.51 -1.28 -0.89 -0.70 -0.56 -0.48 1.37 1.40 1.69 1.99 2.44 2.78
U: -2.45 -2.24 -1.88 -1.62 -1.35 -1.29 -0.73 -0.51 0.60 1.01 1.58 2.43 2.45 2.53 3.08 3.59
V: -2.17 -2.06 -1.98 -1.66 -1.51 -1.24 -1.19 -0.79 -0.71 -0.54 0.78 1.56 1.81 2.10 2.39 2.86
0.1 of the way from Γ to X: -2.27 -2.23 -2.10 -1.62 -1.34 -1.10 -1.04 -0.94 1.24 1.70 1.83 2.10 2.29 2.68 2.94 3.30
0.2 of the way from Γ to X: -2.31 -2.29 -2.06 -1.65 -1.43 -1.06 -1.01 -0.80 1.18 1.69 1.83 2.05 2.30 2.69 2.90 3.37
0.3 of the way from Γ to X: -2.37 -2.33 -2.04 -1.67 -1.50 -1.06 -0.97 -0.62 1.10 1.64 1.81 2.03 2.32 2.69 2.87 3.44
0.4 of the way from Γ to X: -2.43 -2.38 -2.05 -1.67 -1.55 -1.05 -0.92 -0.44 1.03 1.53 1.75 2.04 2.35 2.68 2.87 3.50
0.5 of the way from Γ to X: -2.44 -2.41 -2.06 -1.67 -1.57 -1.03 -0.87 -0.25 0.95 1.40 1.70 2.05 2.38 2.66 2.90 3.55
0.6 of the way from Γ to X: -2.46 -2.38 -2.08 -1.70 -1.54 -1.00 -0.82 -0.07 0.87 1.27 1.66 2.04 2.40 2.64 2.95 3.60
0.7 of the way from Γ to X: -2.49 -2.33 -2.10 -1.75 -1.50 -0.96 -0.79 0.08 0.79 1.16 1.62 2.01 2.43 2.62 3.00 3.63
0.8 of the way from Γ to X: -2.51 -2.29 -2.10 -1.79 -1.47 -0.91 -0.76 0.17 0.73 1.08 1.59 1.97 2.44 2.61 3.02 3.63
0.9 of the way from Γ to X: -2.52 -2.27 -2.09 -1.83 -1.44 -0.86 -0.75 0.20 0.73 1.02 1.57 1.93 2.46 2.61 3.03 3.63
0.1 of the way from Y to Γ: -2.33 -2.26 -2.15 -1.88 -1.39 -1.22 -0.91 -0.82 -0.12 0.54 0.86 1.42 1.50 1.92 2.17 2.71
0.2 of the way from Y to Γ: -2.42 -2.23 -2.05 -1.86 -1.52 -1.22 -1.14 -0.45 0.27 0.40 0.99 1.43 1.54 2.05 2.16 2.74
0.3 of the way from Y to Γ: -2.56 -2.19 -1.99 -1.79 -1.59 -1.41 -1.14 -0.03 0.20 0.73 1.11 1.46 1.62 2.12 2.25 2.77
0.4 of the way from Y to Γ: -2.56 -2.16 -1.99 -1.71 -1.60 -1.53 -1.11 -0.04 0.46 1.05 1.32 1.52 1.72 2.10 2.47 2.82
0.5 of the way from Y to Γ: -2.46 -2.15 -2.04 -1.69 -1.60 -1.49 -1.09 -0.23 0.86 1.17 1.61 1.67 1.83 2.07 2.69 2.89
0.6 of the way from Y to Γ: -2.35 -2.16 -2.08 -1.72 -1.54 -1.40 -1.06 -0.42 1.14 1.29 1.74 1.84 2.06 2.12 2.83 3.01
0.7 of the way from Y to Γ: -2.27 -2.18 -2.11 -1.71 -1.47 -1.31 -1.04 -0.61 1.21 1.51 1.79 1.96 2.09 2.41 2.88 3.15
0.8 of the way from Y to Γ: -2.22 -2.21 -2.13 -1.67 -1.40 -1.24 -1.02 -0.79 1.24 1.66 1.78 2.08 2.15 2.60 2.92 3.23
0.9 of the way from Y to Γ: -2.25 -2.19 -2.14 -1.62 -1.32 -1.19 -1.01 -0.95 1.25 1.70 1.81 2.12 2.25 2.66 2.94 3.26
0.1 of the way from Γ to Z: -2.26 -2.19 -2.12 -1.63 -1.28 -1.19 -1.01 -0.93 1.22 1.72 1.83 2.12 2.28 2.68 2.93 3.32
0.2 of the way from Γ to Z: -2.30 -2.18 -2.09 -1.70 -1.27 -1.23 -0.98 -0.77 1.13 1.75 1.83 2.10 2.28 2.69 2.88 3.40
0.3 of the way from Γ to Z: -2.36 -2.14 -2.04 -1.80 -1.27 -1.21 -0.93 -0.59 1.03 1.77 1.84 2.08 2.27 2.70 2.84 3.43
0.4 of the way from Γ to Z: -2.40 -2.08 -1.99 -1.91 -1.30 -1.17 -0.89 -0.39 0.94 1.74 1.86 2.07 2.26 2.69 2.82 3.42
0.5 of the way from Γ to Z: -2.44 -2.06 -2.01 -1.89 -1.33 -1.13 -0.86 -0.17 0.89 1.67 1.87 2.06 2.25 2.68 2.81 3.41
0.6 of the way from Γ to Z: -2.49 -2.15 -1.94 -1.80 -1.36 -1.10 -0.83 0.05 0.87 1.57 1.83 2.06 2.24 2.67 2.80 3.39
0.7 of the way from Γ to Z: -2.55 -2.24 -1.88 -1.71 -1.40 -1.10 -0.82 0.27 0.88 1.44 1.74 2.08 2.22 2.69 2.79 3.37
0.8 of the way from Γ to Z: -2.60 -2.31 -1.82 -1.61 -1.43 -1.13 -0.81 0.49 0.92 1.30 1.62 2.09 2.21 2.72 2.78 3.36
0.9 of the way from Γ to Z: -2.65 -2.36 -1.77 -1.53 -1.45 -1.16 -0.80 0.69 0.95 1.17 1.50 2.10 2.21 2.75 2.77 3.35
0.1 of the way from R to Γ: -2.38 -1.99 -1.88 -1.70 -1.35 -1.21 -1.05 -0.57 -0.21 0.53 0.85 1.11 1.36 1.69 2.10 2.82
0.2 of the way from R to Γ: -2.27 -2.01 -1.89 -1.76 -1.61 -1.18 -1.00 -0.34 0.23 0.38 0.91 1.28 1.32 1.76 2.17 2.83
0.3 of the way from R to Γ: -2.22 -2.10 -1.92 -1.78 -1.68 -1.21 -0.95 0.01 0.17 0.70 1.06 1.24 1.48 1.85 2.28 2.83
0.4 of the way from R to Γ: -2.46 -2.00 -1.99 -1.77 -1.58 -1.26 -0.92 -0.04 0.39 1.07 1.22 1.31 1.63 1.95 2.45 2.85
0.5 of the way from R to Γ: -2.59 -2.08 -1.89 -1.72 -1.51 -1.30 -0.91 -0.25 0.72 1.22 1.35 1.64 1.76 2.06 2.67 2.88
0.6 of the way from R to Γ: -2.53 -2.14 -1.84 -1.69 -1.48 -1.29 -0.91 -0.46 0.92 1.41 1.50 1.81 1.96 2.21 2.91 2.92
0.7 of the way from R to Γ: -2.43 -2.19 -1.86 -1.68 -1.44 -1.25 -0.91 -0.67 1.03 1.60 1.64 1.91 2.08 2.42 2.95 3.14
0.8 of the way from R to Γ: -2.33 -2.21 -1.95 -1.65 -1.39 -1.19 -0.94 -0.85 1.13 1.67 1.77 2.03 2.16 2.59 2.96 3.27
0.9 of the way from R to Γ: -2.27 -2.21 -2.07 -1.62 -1.32 -1.15 -1.00 -0.97 1.22 1.69 1.82 2.10 2.24 2.66 2.96 3.29
0.1 of the way from Γ to T: -2.27 -2.17 -2.12 -1.60 -1.30 -1.14 -1.10 -0.94 1.18 1.75 1.83 2.12 2.24 2.67 2.93 3.29
0.2 of the way from Γ to T: -2.33 -2.12 -2.08 -1.59 -1.37 -1.18 -1.09 -0.89 1.05 1.75 1.84 2.13 2.16 2.60 2.88 3.26
0.3 of the way from Γ to T: -2.39 -2.08 -2.02 -1.59 -1.49 -1.23 -1.02 -0.84 0.94 1.62 1.85 2.04 2.19 2.42 2.83 3.12
0.4 of the way from Γ to T: -2.44 -2.05 -1.96 -1.68 -1.55 -1.28 -0.96 -0.81 0.89 1.35 1.80 1.95 2.16 2.24 2.80 2.94
0.5 of the way from Γ to T: -2.44 -2.06 -1.93 -1.78 -1.56 -1.32 -0.94 -0.79 0.81 1.08 1.64 1.80 1.99 2.28 2.71 2.82
0.6 of the way from Γ to T: -2.42 -2.08 -1.99 -1.71 -1.58 -1.37 -0.98 -0.77 0.50 0.98 1.32 1.73 1.86 2.29 2.54 2.80
0.7 of the way from Γ to T: -2.38 -2.17 -1.85 -1.61 -1.58 -1.39 -1.08 -0.76 0.10 0.71 1.23 1.66 1.75 2.23 2.45 2.79
0.8 of the way from Γ to T: -2.36 -2.24 -1.72 -1.62 -1.46 -1.31 -1.24 -0.78 -0.25 0.28 1.27 1.56 1.70 2.11 2.43 2.78
0.9 of the way from Γ to T: -2.31 -2.23 -1.73 -1.65 -1.44 -1.34 -1.02 -0.82 -0.48 -0.15 1.33 1.46 1.69 2.02 2.44 2.78
0.1 of the way from U to Γ: -2.48 -2.23 -1.87 -1.62 -1.56 -1.05 -0.72 -0.49 0.62 1.00 1.60 2.38 2.43 2.52 3.07 3.59
0.2 of the way from U to Γ: -2.53 -2.23 -1.86 -1.75 -1.58 -0.88 -0.70 -0.35 0.68 0.98 1.65 2.18 2.41 2.51 3.07 3.60
0.3 of the way from U to Γ: -2.59 -2.24 -1.92 -1.78 -1.55 -0.85 -0.72 -0.04 0.77 0.98 1.72 1.85 2.39 2.52 3.07 3.60
0.4 of the way from U to Γ: -2.60 -2.26 -2.00 -1.75 -1.53 -0.86 -0.78 0.33 0.87 1.01 1.46 1.78 2.37 2.54 3.08 3.60
0.5 of the way from U to Γ: -2.56 -2.28 -2.04 -1.73 -1.50 -0.91 -0.83 0.64 0.95 1.00 1.22 1.82 2.35 2.57 3.08 3.58
0.6 of the way from U to Γ: -2.48 -2.29 -2.06 -1.73 -1.47 -0.99 -0.88 0.43 0.99 1.18 1.35 1.86 2.33 2.60 3.06 3.52
0.7 of the way from U to Γ: -2.40 -2.30 -2.06 -1.74 -1.44 -1.06 -0.92 0.00 1.09 1.41 1.56 1.89 2.32 2.63 3.03 3.44
0.8 of the way from U to Γ: -2.33 -2.29 -2.06 -1.73 -1.41 -1.12 -0.96 -0.43 1.18 1.57 1.74 1.97 2.30 2.65 2.99 3.36
0.9 of the way from U to Γ: -2.27 -2.25 -2.09 -1.66 -1.36 -1.14 -0.99 -0.82 1.24 1.67 1.81 2.08 2.29 2.67 2.96 3.30
0.1 of the way from Γ to V: -2.25 -2.21 -2.10 -1.62 -1.29 -1.18 -1.03 -0.99 1.26 1.69 1.81 2.12 2.24 2.67 2.92 3.30
0.2 of the way from Γ to V: -2.23 -2.23 -2.03 -1.65 -1.34 -1.22 -1.02 -0.98 1.27 1.68 1.75 2.09 2.17 2.60 2.89 3.35
0.3 of the way from Γ to V: -2.25 -2.21 -1.96 -1.69 -1.41 -1.25 -1.01 -0.99 1.26 1.62 1.64 1.99 2.13 2.42 2.89 3.21
0.4 of the way from Γ to V: -2.25 -2.19 -1.93 -1.70 -1.48 -1.27 -1.03 -1.01 1.19 1.42 1.59 1.88 2.02 2.30 2.88 2.98
0.5 of the way from Γ to V: -2.23 -2.18 -1.95 -1.69 -1.51 -1.29 -1.10 -1.02 0.91 1.26 1.52 1.62 1.96 2.28 2.70 2.88
0.6 of the way from Γ to V: -2.19 -2.17 -1.96 -1.71 -1.50 -1.34 -1.16 -1.02 0.51 1.04 1.25 1.56 1.97 2.26 2.47 2.86
0.7 of the way from Γ to V: -2.21 -2.06 -1.95 -1.73 -1.48 -1.45 -1.14 -1.02 0.08 0.63 1.05 1.56 2.00 2.13 2.39 2.85
0.8 of the way from Γ to V: -2.22 -1.97 -1.94 -1.67 -1.54 -1.48 -1.08 -1.01 -0.33 0.18 0.91 1.56 1.94 2.06 2.39 2.85
0.9 of the way from Γ to V: -2.21 -1.99 -1.96 -1.66 -1.52 -1.38 -1.08 -0.92 -0.64 -0.25 0.81 1.56 1.84 2.09 2.39 2.85
The density of states per eV and atom, smeared by 0.1 eV, against the energy in eV from the Fermi level. An orbital's share counts only what lies in the atoms' spheres. Energies with no states are left out. Columns: total, K s, K d, As p, Po p, Po d.
-5.6: 0.02 0.00 0.00 0.00 0.00 0.00
-5.4: 0.13 0.00 0.00 0.02 0.04 0.00
-5.2: 0.33 0.00 0.00 0.06 0.10 0.00
-5.0: 0.47 0.00 0.00 0.09 0.14 0.00
-4.8: 0.47 0.00 0.00 0.09 0.14 0.00
-4.6: 0.50 0.00 0.00 0.08 0.15 0.00
-4.4: 0.68 0.00 0.00 0.11 0.21 0.00
-4.2: 0.76 0.00 0.00 0.12 0.25 0.00
-4.0: 0.58 0.00 0.00 0.10 0.18 0.00
-3.8: 0.60 0.00 0.00 0.11 0.19 0.00
-3.6: 0.55 0.00 0.00 0.09 0.18 0.00
-3.4: 0.72 0.00 0.00 0.10 0.26 0.01
-3.2: 0.64 0.00 0.00 0.09 0.23 0.00
-3.0: 0.50 0.01 0.00 0.06 0.18 0.00
-2.8: 0.57 0.01 0.00 0.07 0.20 0.00
-2.6: 0.65 0.01 0.00 0.07 0.24 0.00
-2.4: 0.71 0.01 0.00 0.06 0.27 0.01
-2.2: 0.89 0.01 0.00 0.07 0.36 0.01
-2.0: 0.94 0.01 0.00 0.07 0.39 0.01
-1.8: 0.92 0.01 0.01 0.05 0.40 0.01
-1.6: 0.80 0.00 0.01 0.04 0.36 0.01
-1.4: 0.73 0.00 0.01 0.03 0.33 0.01
-1.2: 0.71 0.00 0.01 0.03 0.33 0.01
-1.0: 0.74 0.00 0.01 0.05 0.34 0.01
-0.8: 0.58 0.00 0.00 0.03 0.27 0.01
-0.6: 0.41 0.00 0.00 0.02 0.20 0.01
-0.4: 0.20 0.00 0.00 0.01 0.10 0.00
-0.2: 0.14 0.00 0.00 0.00 0.07 0.00
0.0: 0.13 0.00 0.00 0.01 0.06 0.00
0.2: 0.28 0.00 0.00 0.01 0.13 0.01
0.4: 0.22 0.00 0.00 0.01 0.10 0.00
0.6: 0.25 0.00 0.00 0.03 0.10 0.01
0.8: 0.52 0.00 0.00 0.06 0.21 0.01
1.0: 0.60 0.01 0.00 0.11 0.18 0.01
1.2: 0.58 0.01 0.01 0.12 0.16 0.01
1.4: 0.47 0.00 0.00 0.09 0.15 0.01
1.6: 0.59 0.00 0.01 0.10 0.20 0.01
1.8: 0.68 0.01 0.01 0.12 0.22 0.02
2.0: 0.70 0.01 0.01 0.11 0.25 0.02
2.2: 0.76 0.01 0.01 0.11 0.29 0.02
2.4: 0.54 0.00 0.01 0.07 0.22 0.01
2.6: 0.24 0.00 0.00 0.02 0.11 0.01
2.8: 0.53 0.01 0.01 0.09 0.19 0.01
3.0: 0.52 0.00 0.01 0.11 0.15 0.01
3.2: 0.26 0.01 0.00 0.07 0.06 0.01
3.4: 0.14 0.01 0.00 0.02 0.02 0.00
3.6: 0.23 0.03 0.00 0.03 0.03 0.01
3.8: 0.27 0.04 0.01 0.01 0.03 0.01
4.0: 0.40 0.05 0.02 0.01 0.04 0.02
4.2: 0.49 0.05 0.03 0.01 0.04 0.03
4.4: 0.57 0.04 0.04 0.02 0.04 0.04
4.6: 0.74 0.06 0.05 0.02 0.05 0.05
4.8: 0.67 0.04 0.06 0.02 0.05 0.04
5.0: 0.78 0.05 0.07 0.02 0.06 0.05
5.2: 0.86 0.05 0.09 0.02 0.06 0.06
5.4: 0.83 0.04 0.10 0.02 0.05 0.06
5.6: 0.88 0.04 0.12 0.02 0.05 0.06
5.8: 0.92 0.03 0.13 0.02 0.05 0.06
6.0: 0.93 0.04 0.15 0.02 0.05 0.06
6.2: 0.99 0.04 0.18 0.02 0.05 0.06
6.4: 1.01 0.03 0.20 0.02 0.05 0.06
6.6: 1.03 0.03 0.22 0.02 0.06 0.06
6.8: 1.12 0.03 0.25 0.03 0.07 0.06
7.0: 1.04 0.02 0.25 0.02 0.06 0.06
7.2: 1.11 0.03 0.30 0.02 0.06 0.06

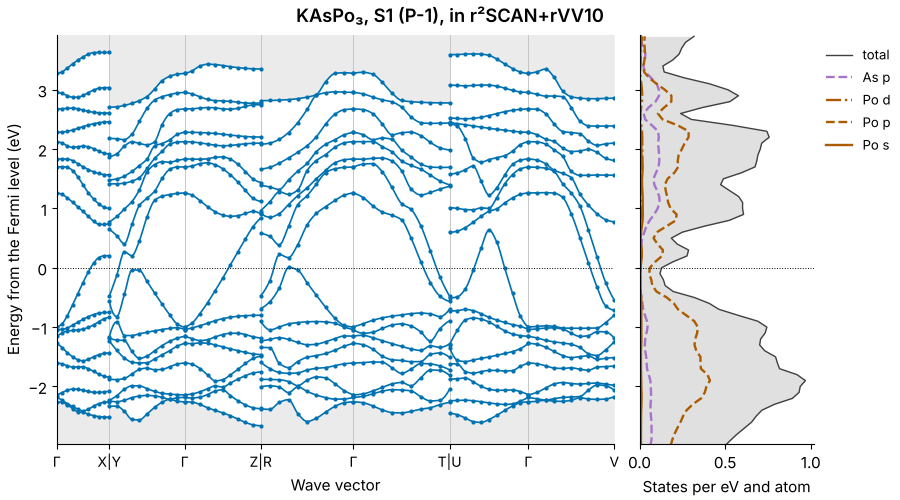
Bands and density of states of S1, in its cell of 10 atoms. It is a metal. Dots are calculated levels and lines join them in order of energy; only 16 bands round the Fermi level were kept, and any others lie in the grey areas.

S10, an ordered state, has 30 atoms in the cell that was calculated.
The relaxation didn't finish. Its last structure:
P1; a 6.558, b 12.908, c 13.333, α 94.6, β 94.2, γ 98.6
K 0.904 0.206 0.068
K 0.160 0.794 0.947
K 0.243 0.518 0.723
K 0.463 0.168 0.627
K 0.542 0.889 0.400
K 0.805 0.474 0.282
Po 0.773 0.560 0.822
Po 0.291 0.458 0.183
Po 0.787 0.309 0.838
Po 0.785 0.705 0.139
Po 0.295 0.304 0.875
Po 0.297 0.709 0.181
Po 0.046 0.885 0.502
Po 0.655 0.799 0.847
Po 0.954 0.632 0.511
Po 0.242 0.030 0.822
Po 0.464 0.648 0.525
Po 0.741 0.048 0.838
Po 0.416 0.224 0.162
Po 0.929 0.121 0.527
Po 0.398 0.970 0.167
Po 0.414 0.375 0.471
Po 0.915 0.973 0.205
Po 0.905 0.374 0.516
As 0.720 0.516 0.015
As 0.342 0.500 0.988
As 0.174 0.845 0.693
As 0.535 0.835 0.655
As 0.358 0.182 0.355
As 0.979 0.161 0.332
K has 7 or 8 Po at 3.46–4.18 Å; As has 2 Po at 2.71–2.81 Å; As–As contacts of 2.46–2.47 Å; Po–Po contacts of 3.20–3.24 Å.
By those neighbours, the K polyhedra share corners and edges with one another and form a three-dimensional network; no two As share an anion. All the bonds between cations and anions together form a three-dimensional network.
Volume 36.94 Å³/atom. Energy +22.6 meV/atom above DFT's lowest, where the learned potential had +6.9 above its own lowest of these.
On the final k-mesh, 5×3×3, the largest force is 0.450 eV/Å.
It is a metal, with 0.400 states per eV and atom at the Fermi level, whose weight in the atoms' spheres is 81% Po p, 7% Po s, 5% As p and 4% Po d.
The relaxation and the bands in r²SCAN+rVV10 took 13555 s on 60 CPU cores (AMD EPYC), not counting earlier runs of it.

S111, an ordered state, has 10 atoms in the cell that was calculated.
Its relaxation, from the learned potential's structure, with the volume in Å³/atom, the pressure in GPa, the largest force in eV/Å and the energy in meV/atom above the last step's:
79.408 -0.35 0.301 -40023.61
77.829 -0.01 0.331 -40028.68
76.361 +0.07 0.331 -40046.83
74.710 -0.02 0.264 -40057.81
73.013 +0.25 0.398 -40059.36
73.129 +0.32 0.265 -40063.67
74.929 -0.09 0.693 -40061.92
74.236 +0.06 0.334 -40069.29
74.754 -0.15 0.195 -40072.34
74.524 -0.23 0.436 -40070.12
73.984 -0.05 0.248 -40073.68
72.865 +0.27 0.286 -40072.89
73.605 +0.09 0.318 -40074.90
73.876 -0.07 0.252 -40077.48
73.523 -0.04 0.395 -40075.14
73.085 +0.13 0.229 -40080.02
73.278 +0.10 0.414 -40078.18
73.388 0.00 0.122 -40083.52
73.289 -0.08 0.270 -40081.96
73.313 +0.04 0.117 -40084.77
73.008 +0.03 0.227 -40084.32
73.329 -0.03 0.069 -40085.93
73.157 -0.01 0.117 -40085.69
73.175 +0.08 0.062 -40086.22
73.315 +0.01 0.057 -40086.20
73.326 +0.04 0.030 -40086.41
73.561 -0.06 0.048 -40086.26
73.430 -0.02 0.015 -40086.45
36.715 -0.03 0.035 -1.13
35.985 +0.49 0.094 +0.51
36.569 +0.01 0.204 -0.08
36.431 -0.02 0.118 -0.74
36.721 -0.01 0.076 -1.09
36.587 +0.05 0.037 -1.30
36.669 -0.03 0.046 -1.32
36.689 -0.02 0.028 -1.29
36.696 -0.05 0.060 -1.17
36.689 +0.02 0.097 +0.73
37.427 -0.45 0.129 +2.28
36.221 +0.17 0.262 +3.42
36.686 +0.19 0.403 +3.52
36.091 +0.23 0.234 +3.76
36.521 -0.04 0.142 +1.31
36.671 -0.03 0.065 +0.22
36.436 +0.03 0.076 +0.24
36.636 -0.01 0.035 +0.14
36.384 +0.11 0.051 +0.29
36.587 -0.02 0.031 +0.05
36.553 +0.09 0.021 +0.01
36.614 +0.01 0.009 0.00
Relaxed:
P-1; a 6.308, b 6.853, c 9.636, α 85.1, β 77.8, γ 64.1
K 2i 0.049 0.617 0.234
Po 2i 0.534 0.776 0.057
Po 2i 0.275 0.742 0.794
Po 2i 0.596 0.045 0.629
As 2i 0.707 0.361 0.480
K has 10 Po at 3.68–4.32 Å; As has 2 Po at 2.76 Å; As–As contacts of 2.44 Å; Po–Po contacts of 3.05–3.20 Å.
By those neighbours, the K polyhedra share edges and faces with one another and form sheets; no two As share an anion. All the bonds between cations and anions together form a three-dimensional network.

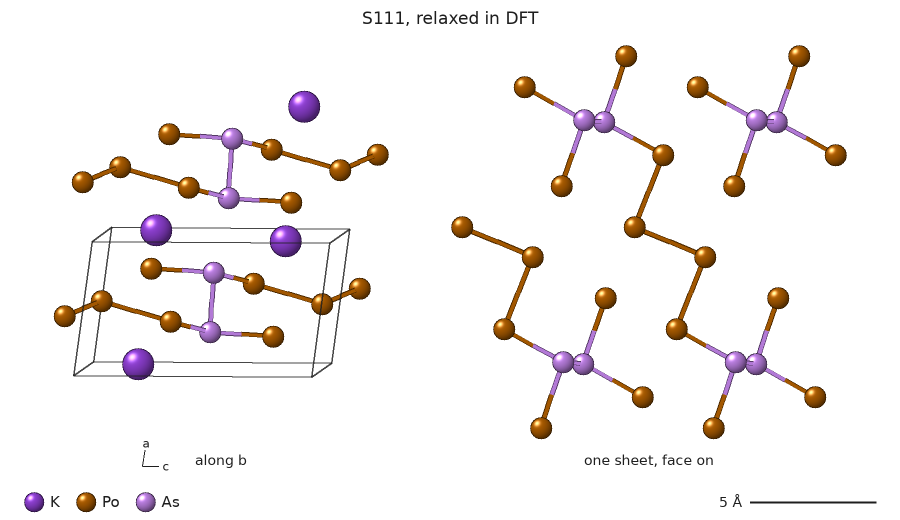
S111, relaxed in DFT, seen along b (left) and as one sheet, face on (right), with its conventional cell outlined. The bonds of K are left out.

Volume 36.61 Å³/atom. Energy +13.3 meV/atom above DFT's lowest, where the learned potential had +16.8 above its own lowest of these.
On the final k-mesh, 6×6×4, the largest force is 0.010 eV/Å.
It is a metal, with 0.303 states per eV and atom at the Fermi level, whose weight in the atoms' spheres is 78% Po p, 12% As p and 5% Po s.
The relaxation and the bands in r²SCAN+rVV10 took 8047 s on 60 CPU cores (Intel(R) Xeon(R) Processor), not counting earlier runs of it.
The bands nearest the Fermi level, in eV from it:
Γ: -2.44 -2.18 -1.81 -1.20 -1.17 -1.03 -0.81 -0.35 0.45 1.11 1.85 2.04 2.17 2.41 2.93 3.18
X: -2.17 -2.06 -1.69 -1.66 -1.43 -1.02 -0.63 0.09 0.31 0.85 1.43 1.93 1.96 2.12 2.67 3.04
Y: -2.55 -2.24 -1.78 -1.67 -1.53 -1.40 -0.92 -0.55 0.87 1.16 1.63 1.67 2.11 2.12 2.67 2.73
Z: -2.13 -2.06 -1.76 -1.14 -0.94 -0.80 -0.71 -0.27 0.53 1.33 1.84 2.05 2.34 2.44 2.71 2.81
R_2: -2.34 -2.04 -1.76 -1.50 -1.34 -1.00 -0.35 -0.10 -0.03 1.06 1.15 1.83 2.31 2.67 3.01 3.11
T_2: -2.34 -2.15 -1.99 -1.27 -0.99 -0.95 -0.72 -0.67 1.07 1.36 1.94 1.95 2.07 2.20 2.70 3.10
U_2: -2.02 -1.85 -1.55 -1.51 -1.42 -0.91 -0.69 0.22 0.23 1.22 1.85 2.08 2.41 2.51 2.79 3.10
V_2: -2.48 -2.21 -1.84 -1.68 -1.01 -0.97 -0.52 -0.37 -0.23 0.98 1.11 1.47 2.07 2.41 2.45 3.06
0.25 of the way from Γ to X: -2.36 -2.17 -1.76 -1.40 -1.21 -1.03 -0.75 -0.25 0.43 1.16 1.85 1.92 2.10 2.34 2.89 3.15
0.5 of the way from Γ to X: -2.32 -2.04 -1.75 -1.56 -1.34 -1.10 -0.68 -0.05 0.37 1.25 1.49 1.94 2.04 2.17 2.79 3.10
0.75 of the way from Γ to X: -2.30 -2.02 -1.75 -1.55 -1.46 -1.07 -0.65 0.08 0.31 1.05 1.39 1.93 2.02 2.10 2.70 3.06
0.25 of the way from Y to Γ: -2.55 -2.15 -1.80 -1.60 -1.48 -1.22 -0.95 -0.43 0.80 1.05 1.50 1.79 2.10 2.31 2.65 2.85
0.5 of the way from Y to Γ: -2.56 -2.11 -1.69 -1.47 -1.37 -1.14 -0.98 -0.15 0.64 1.01 1.41 1.95 2.10 2.44 2.65 3.19
0.75 of the way from Y to Γ: -2.52 -2.10 -1.74 -1.33 -1.20 -1.10 -0.92 -0.17 0.51 1.09 1.59 2.06 2.20 2.38 2.75 3.31
0.25 of the way from Γ to Z: -2.47 -2.09 -1.66 -1.37 -1.07 -1.03 -0.76 -0.33 0.40 1.16 1.87 2.04 2.20 2.40 2.68 3.26
0.5 of the way from Γ to Z: -2.47 -1.94 -1.59 -1.37 -1.05 -0.99 -0.66 -0.32 0.39 1.25 1.90 2.04 2.20 2.38 2.53 3.22
0.75 of the way from Γ to Z: -2.30 -1.93 -1.72 -1.19 -0.97 -0.92 -0.65 -0.30 0.47 1.32 1.90 2.01 2.28 2.41 2.56 3.04
0.25 of the way from R_2 to Γ: -2.37 -1.99 -1.65 -1.55 -1.15 -0.92 -0.57 -0.24 0.35 0.86 1.36 1.63 2.25 2.75 2.83 3.12
0.5 of the way from R_2 to Γ: -2.35 -1.97 -1.84 -1.33 -0.98 -0.93 -0.76 -0.29 0.66 0.86 1.30 1.75 2.09 2.48 2.93 3.13
0.75 of the way from R_2 to Γ: -2.39 -2.12 -1.77 -1.29 -1.08 -0.94 -0.86 -0.29 0.55 1.01 1.55 2.06 2.18 2.29 2.95 3.15
0.25 of the way from Γ to T_2: -2.42 -2.09 -1.77 -1.38 -1.25 -0.99 -0.84 -0.09 0.49 1.03 1.63 2.09 2.23 2.40 2.91 3.16
0.5 of the way from Γ to T_2: -2.51 -1.91 -1.75 -1.51 -1.28 -1.06 -0.71 -0.05 0.66 0.97 1.62 1.95 2.18 2.58 2.86 3.13
0.75 of the way from Γ to T_2: -2.67 -2.11 -1.66 -1.38 -1.18 -1.08 -0.71 -0.32 0.93 1.12 1.86 1.90 2.08 2.52 2.74 3.10
0.25 of the way from U_2 to Γ: -2.06 -1.94 -1.71 -1.47 -1.22 -0.96 -0.50 0.10 0.24 1.17 1.74 2.10 2.27 2.38 2.72 3.18
0.5 of the way from U_2 to Γ: -2.33 -1.84 -1.69 -1.30 -1.14 -1.05 -0.59 -0.10 0.36 1.24 1.57 2.04 2.09 2.37 2.55 3.29
0.75 of the way from U_2 to Γ: -2.40 -2.06 -1.61 -1.31 -1.19 -0.93 -0.79 -0.28 0.39 1.18 1.90 1.97 2.00 2.43 2.66 3.29
0.25 of the way from Γ to V_2: -2.43 -2.01 -1.75 -1.60 -1.17 -1.04 -0.93 -0.06 0.43 1.16 1.67 1.93 2.06 2.46 2.70 3.28
0.5 of the way from Γ to V_2: -2.40 -2.21 -1.82 -1.40 -1.24 -1.03 -0.87 -0.37 0.23 1.14 1.41 1.95 2.04 2.44 2.58 3.08
0.75 of the way from Γ to V_2: -2.46 -1.91 -1.79 -1.59 -1.20 -0.97 -0.64 -0.62 -0.08 1.12 1.24 1.61 2.12 2.39 2.51 3.00
The density of states per eV and atom, smeared by 0.1 eV, against the energy in eV from the Fermi level. An orbital's share counts only what lies in the atoms' spheres. Energies with no states are left out. Columns: total, K s, K d, As p, Po p, Po d.
-5.2: 0.10 0.00 0.00 0.01 0.03 0.00
-5.0: 0.49 0.00 0.00 0.06 0.17 0.00
-4.8: 0.46 0.00 0.00 0.06 0.16 0.00
-4.6: 0.48 0.00 0.00 0.07 0.15 0.00
-4.4: 0.68 0.00 0.00 0.12 0.21 0.00
-4.2: 0.69 0.00 0.00 0.12 0.21 0.00
-4.0: 0.65 0.00 0.00 0.11 0.20 0.00
-3.8: 0.80 0.00 0.00 0.12 0.27 0.01
-3.6: 0.59 0.00 0.00 0.09 0.21 0.00
-3.4: 0.60 0.00 0.00 0.08 0.22 0.00
-3.2: 0.57 0.00 0.00 0.07 0.20 0.00
-3.0: 0.57 0.00 0.00 0.07 0.20 0.00
-2.8: 0.66 0.00 0.00 0.08 0.23 0.00
-2.6: 0.67 0.00 0.00 0.09 0.23 0.01
-2.4: 0.65 0.01 0.00 0.07 0.24 0.01
-2.2: 0.62 0.00 0.00 0.05 0.24 0.01
-2.0: 0.63 0.00 0.00 0.05 0.25 0.01
-1.8: 0.72 0.00 0.00 0.06 0.29 0.01
-1.6: 0.80 0.00 0.00 0.06 0.33 0.01
-1.4: 0.79 0.00 0.00 0.06 0.33 0.01
-1.2: 0.79 0.00 0.00 0.06 0.34 0.01
-1.0: 0.88 0.00 0.01 0.06 0.39 0.01
-0.8: 0.72 0.00 0.00 0.05 0.32 0.01
-0.6: 0.46 0.00 0.00 0.04 0.21 0.01
-0.4: 0.36 0.00 0.00 0.03 0.16 0.00
-0.2: 0.37 0.00 0.00 0.03 0.17 0.01
0.0: 0.32 0.00 0.00 0.02 0.15 0.00
0.2: 0.17 0.00 0.00 0.01 0.07 0.00
0.4: 0.27 0.00 0.00 0.03 0.11 0.00
0.6: 0.26 0.00 0.00 0.03 0.11 0.00
0.8: 0.21 0.00 0.00 0.02 0.09 0.00
1.0: 0.36 0.01 0.00 0.03 0.14 0.01
1.2: 0.56 0.01 0.00 0.06 0.21 0.01
1.4: 0.58 0.00 0.01 0.07 0.22 0.01
1.6: 0.52 0.00 0.00 0.06 0.20 0.01
1.8: 0.48 0.01 0.00 0.05 0.20 0.01
2.0: 0.79 0.01 0.01 0.06 0.33 0.02
2.2: 0.74 0.01 0.01 0.08 0.27 0.02
2.4: 0.73 0.01 0.01 0.11 0.24 0.02
2.6: 0.66 0.01 0.01 0.12 0.20 0.02
2.8: 0.56 0.01 0.01 0.11 0.16 0.01
3.0: 0.56 0.01 0.01 0.14 0.12 0.01
3.2: 0.40 0.00 0.01 0.12 0.07 0.01
3.4: 0.04 0.00 0.00 0.01 0.01 0.00
3.6: 0.01 0.00 0.00 0.00 0.00 0.00
3.8: 0.05 0.01 0.00 0.00 0.00 0.00
4.0: 0.22 0.04 0.01 0.01 0.02 0.01
4.2: 0.28 0.05 0.01 0.01 0.02 0.02
4.4: 0.39 0.07 0.01 0.01 0.03 0.02
4.6: 0.53 0.08 0.03 0.02 0.04 0.03
4.8: 0.75 0.08 0.05 0.02 0.05 0.05
5.0: 0.87 0.07 0.07 0.02 0.06 0.06
5.2: 0.92 0.05 0.09 0.02 0.07 0.06
5.4: 0.82 0.04 0.09 0.02 0.06 0.05
5.6: 0.90 0.04 0.12 0.02 0.06 0.05

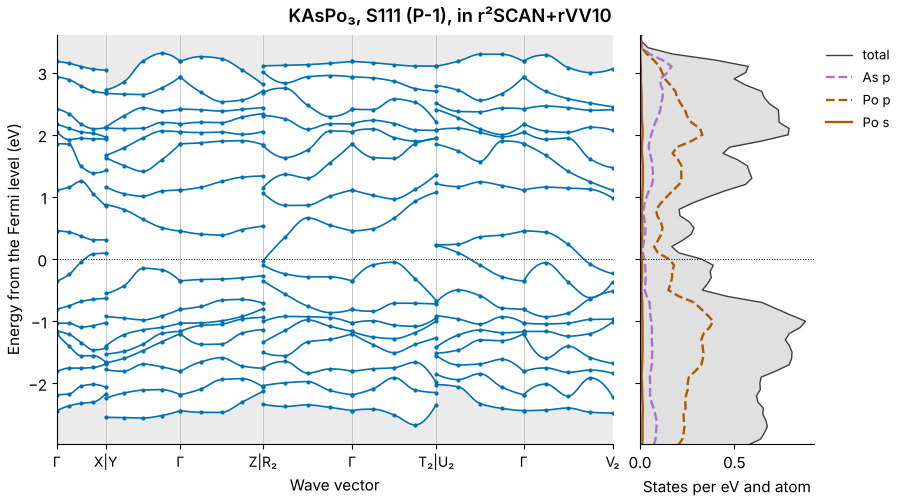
Bands and density of states of S111, in its cell of 10 atoms. It is a metal. Dots are calculated levels and lines join them in order of energy; only 16 bands round the Fermi level were kept, and any others lie in the grey areas.

S15, an ordered state of polymorph S37, has 10 atoms in the cell that was calculated.
Its relaxation, from the learned potential's structure, with the volume in Å³/atom, the pressure in GPa, the largest force in eV/Å and the energy in meV/atom above the last step's:
38.665 -0.30 0.241 +9.91
37.896 +0.12 0.262 +8.22
37.713 +0.01 0.257 +0.83
37.392 +0.34 0.284 -2.59
37.588 +0.10 0.305 -5.65
38.177 -0.40 0.400 -0.15
37.675 +0.20 0.455 -2.38
38.098 -0.36 0.305 -8.73
37.972 +0.34 0.350 -6.46
37.697 +0.02 0.320 -8.94
37.780 +0.12 0.297 -8.81
37.674 +0.06 0.284 -9.61
37.899 +0.17 0.321 -9.26
37.724 -0.07 0.185 -11.07
37.885 -0.04 0.137 -12.43
37.779 +0.01 0.105 -12.81
37.703 +0.02 0.051 -13.03
37.804 -0.02 0.054 -13.05
37.756 +0.09 0.014 -13.16
37.879 0.00 0.019 -13.14
37.879 +0.14 0.372 +9.47
38.640 -0.20 0.416 +10.53
38.460 +0.18 0.552 +9.08
38.590 -0.10 0.444 +14.94
38.440 -0.06 0.234 +5.16
37.868 +0.23 0.386 +7.55
38.248 -0.17 0.359 +6.25
38.421 +0.06 0.172 +4.57
38.186 -0.04 0.358 +6.50
37.948 +0.10 0.297 +6.63
38.271 -0.01 0.177 +4.35
38.364 -0.15 0.112 +2.78
38.179 +0.18 0.148 +2.87
38.222 +0.04 0.053 +2.32
38.356 0.00 0.055 +2.27
38.300 +0.02 0.044 +2.18
38.280 -0.01 0.061 +2.21
38.313 -0.28 0.024 +2.12
38.313 -0.13 0.217 -7.63
37.551 +0.18 0.286 -7.00
37.715 +0.27 0.568 -4.79
38.109 -0.33 0.262 -8.95
37.399 +0.05 0.278 -8.31
37.504 +0.33 0.372 -7.93
37.828 +0.19 0.676 -5.98
37.590 +0.01 0.350 -6.46
37.620 +0.12 0.178 -11.07
37.544 +0.16 0.218 -10.33
38.007 -0.18 0.182 -10.76
37.685 -0.01 0.162 -11.33
37.798 +0.04 0.119 -12.55
37.715 -0.07 0.165 -12.31
37.751 +0.03 0.037 -13.05
37.720 -0.01 0.044 -13.04
37.755 +0.03 0.019 -13.13
37.755 +0.14 0.224 +4.19
38.515 -0.19 0.270 +5.36
38.412 +0.13 0.562 +6.80
38.257 -0.20 0.400 +5.26
38.116 +0.05 0.259 +2.25
38.028 +0.23 0.458 +6.65
38.404 -0.29 0.301 +3.88
38.269 -0.04 0.279 +2.63
38.183 +0.10 0.291 +3.47
38.094 -0.17 0.309 +3.72
38.203 +0.03 0.174 +2.19
38.257 -0.05 0.094 +0.39
38.025 +0.02 0.105 +0.29
38.153 0.00 0.074 +0.26
38.171 +0.01 0.041 +0.09
38.129 0.00 0.017 0.00
Relaxed:
P1; a 6.276, b 7.844, c 8.643, α 106.3, β 94.7, γ 108.1
K 0.046 0.481 0.975
K 0.968 0.785 0.607
Po 0.638 0.661 0.198
Po 0.407 0.606 0.695
Po 0.619 0.268 0.368
Po 0.458 0.196 0.849
Po 0.062 0.245 0.279
Po 0.523 0.945 0.513
As 0.835 0.903 0.035
As 0.447 0.909 0.975
K has 6 or 7 Po at 3.52–3.94 Å; As has 2 Po at 2.73–2.81 Å; As–As contacts of 2.46 Å; Po–Po contacts of 2.99–3.16 Å.
By those neighbours, the K polyhedra share corners and edges with one another and form a three-dimensional network; no two As share an anion. All the bonds between cations and anions together form a three-dimensional network.

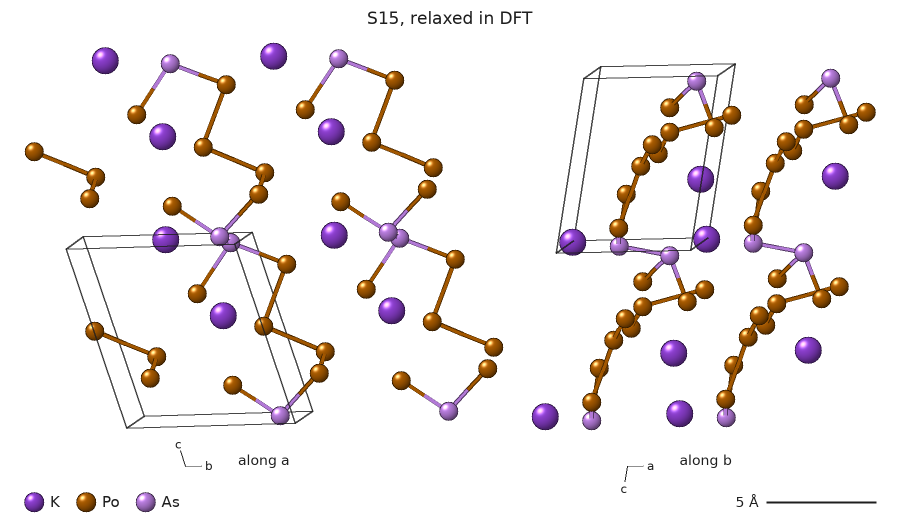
S15, relaxed in DFT, seen along a (left) and along b (right), with its conventional cell outlined. The bonds of K are left out.

Volume 38.13 Å³/atom. Energy +6.8 meV/atom above DFT's lowest, where the learned potential had +10.2 above its own lowest of these.
On the final k-mesh, 6×5×4, the largest force is 0.018 eV/Å.
The gap is 0.20 eV, and the smallest direct one 0.36 eV.
The valence top lies at U_2, and is, by the weights at the k-mesh's own edge, 87% Po p, 4% As p and 3% As s. Its inverse masses along x, y and z are 2.14, 0.65 and 0.46 per electron mass.
The conduction bottom lies at k = (0.500, 0.200, 0.000) in the calculated cell's axes, and is, by the weights at the k-mesh's own edge, 75% Po p, 10% Po s, 8% As p and 4% Po d. Its inverse masses along x, y and z are 12.90, 0.58 and 1.39 per electron mass.
The relaxation and the bands in r²SCAN+rVV10 took 4608 s on 60 CPU cores (Intel(R) Xeon(R) Processor), not counting earlier runs of it.
In our DFT code, on that code's own k-mesh, r²SCAN without rVV10 gives a gap of 0.33 eV and the hybrid with 5.2% exact exchange 0.51 eV. That share is 1/ε∞, with ε∞ = 19.16 from r²SCAN's linear response for this state. Adding the shift gives 0.38 eV.
The bands nearest the valence top, in eV from it:
Γ: -2.17 -1.82 -1.24 -1.13 -0.97 -0.81 -0.74 -0.32 1.29 1.71 2.24 2.50 2.55 2.85 3.15 3.48
X: -2.00 -1.62 -1.46 -0.87 -0.80 -0.62 -0.44 -0.35 0.24 0.94 1.51 2.00 2.33 2.67 2.85 3.30
Y: -1.80 -1.42 -1.06 -0.77 -0.74 -0.59 -0.33 -0.08 1.00 1.49 1.92 1.95 2.19 2.72 2.95 3.65
Z: -2.06 -1.54 -1.33 -0.98 -0.88 -0.44 -0.31 -0.16 0.85 1.34 1.51 2.08 2.55 2.82 3.59 3.80
R_2: -1.90 -1.55 -1.52 -1.30 -1.18 -0.91 -0.53 -0.35 0.37 1.19 1.52 2.08 2.35 2.71 3.25 3.54
T_2: -2.07 -1.87 -1.69 -1.41 -1.29 -1.03 -0.72 -0.47 1.51 1.85 2.45 2.70 3.04 3.21 3.32 3.85
U_2: -2.06 -1.72 -1.29 -1.22 -0.71 -0.57 -0.15 0.04 0.40 0.98 1.39 1.78 1.95 2.52 3.09 3.59
V_2: -1.80 -1.46 -1.45 -1.22 -0.61 -0.49 -0.35 -0.09 0.53 1.12 1.85 1.86 2.03 2.40 2.80 3.07
0.25 of the way from Γ to X: -2.10 -1.88 -1.24 -1.15 -1.01 -0.82 -0.68 -0.34 1.31 1.70 2.23 2.42 2.56 2.77 3.24 3.42
0.5 of the way from Γ to X: -2.01 -1.91 -1.38 -1.07 -0.99 -0.85 -0.56 -0.36 1.20 1.59 1.97 2.18 2.57 2.65 3.21 3.29
0.75 of the way from Γ to X: -2.01 -1.67 -1.53 -1.00 -0.85 -0.71 -0.51 -0.34 0.67 1.25 1.56 2.09 2.44 2.64 2.92 3.29
0.25 of the way from Y to Γ: -1.83 -1.45 -1.16 -0.94 -0.79 -0.51 -0.39 -0.09 1.09 1.52 1.89 2.05 2.28 2.70 3.06 3.60
0.5 of the way from Y to Γ: -1.93 -1.61 -1.25 -1.14 -0.89 -0.58 -0.40 -0.28 1.32 1.51 2.02 2.19 2.44 2.75 3.23 3.46
0.75 of the way from Y to Γ: -2.05 -1.78 -1.24 -1.18 -0.95 -0.75 -0.57 -0.34 1.32 1.65 2.18 2.39 2.51 2.84 3.23 3.43
0.25 of the way from Γ to Z: -2.05 -1.74 -1.32 -1.12 -1.03 -0.78 -0.64 -0.48 1.40 1.79 2.24 2.33 2.49 2.87 3.22 3.40
0.5 of the way from Γ to Z: -1.77 -1.65 -1.42 -1.20 -1.03 -0.75 -0.55 -0.41 1.27 1.77 2.05 2.31 2.50 2.82 3.13 3.52
0.75 of the way from Γ to Z: -1.96 -1.50 -1.32 -1.09 -1.01 -0.59 -0.38 -0.24 0.98 1.50 1.78 2.10 2.48 2.92 3.36 3.70
0.25 of the way from R_2 to Γ: -1.91 -1.69 -1.42 -1.35 -1.11 -0.83 -0.62 -0.27 0.79 1.24 1.64 2.10 2.36 2.79 3.33 3.50
0.5 of the way from R_2 to Γ: -2.07 -1.70 -1.49 -1.18 -1.07 -0.76 -0.60 -0.38 1.11 1.69 1.91 2.14 2.58 3.01 3.16 3.46
0.75 of the way from R_2 to Γ: -2.04 -1.75 -1.32 -1.06 -0.91 -0.87 -0.66 -0.59 1.44 1.83 2.18 2.35 2.48 2.81 3.31 3.52
0.25 of the way from Γ to T_2: -2.03 -1.74 -1.33 -1.12 -0.99 -0.87 -0.67 -0.53 1.47 1.86 2.17 2.33 2.60 2.90 3.29 3.47
0.5 of the way from Γ to T_2: -2.02 -1.77 -1.59 -1.29 -1.05 -0.88 -0.67 -0.35 1.25 1.82 2.19 2.55 2.96 3.02 3.35 3.51
0.75 of the way from Γ to T_2: -2.02 -1.87 -1.67 -1.37 -1.23 -0.96 -0.65 -0.38 1.31 1.82 2.34 2.67 2.99 3.26 3.35 3.72
0.25 of the way from U_2 to Γ: -1.97 -1.92 -1.40 -1.18 -0.79 -0.70 -0.25 -0.07 0.76 1.17 1.58 1.92 2.10 2.76 3.07 3.38
0.5 of the way from U_2 to Γ: -1.99 -1.69 -1.45 -1.30 -0.98 -0.76 -0.45 -0.30 1.23 1.71 1.81 2.17 2.50 2.80 3.12 3.35
0.75 of the way from U_2 to Γ: -2.09 -1.76 -1.36 -1.23 -0.95 -0.73 -0.58 -0.50 1.37 1.79 2.20 2.34 2.47 2.88 3.19 3.46
0.25 of the way from Γ to V_2: -2.13 -1.77 -1.31 -1.26 -1.01 -0.70 -0.52 -0.34 1.33 1.67 2.21 2.27 2.57 2.85 3.22 3.42
0.5 of the way from Γ to V_2: -2.00 -1.66 -1.35 -1.23 -1.01 -0.55 -0.43 -0.23 1.32 1.50 1.80 2.22 2.48 2.74 3.16 3.24
0.75 of the way from Γ to V_2: -1.85 -1.62 -1.33 -1.14 -0.78 -0.61 -0.31 -0.12 0.86 1.26 1.72 2.03 2.31 2.46 2.86 3.12
The density of states per eV and atom, smeared by 0.1 eV, against the energy in eV from the valence top. An orbital's share counts only what lies in the atoms' spheres. Energies with no states are left out. Columns: total, K s, K d, As p, Po p, Po d.
-5.0: 0.01 0.00 0.00 0.00 0.00 0.00
-4.8: 0.16 0.00 0.00 0.02 0.05 0.00
-4.6: 0.47 0.00 0.00 0.07 0.15 0.00
-4.4: 0.56 0.00 0.00 0.09 0.18 0.00
-4.2: 0.65 0.00 0.00 0.11 0.21 0.00
-4.0: 0.56 0.00 0.00 0.09 0.18 0.00
-3.8: 0.65 0.00 0.00 0.12 0.20 0.00
-3.6: 0.62 0.00 0.00 0.10 0.20 0.00
-3.4: 0.75 0.00 0.00 0.13 0.24 0.01
-3.2: 0.71 0.00 0.00 0.13 0.23 0.01
-3.0: 0.50 0.00 0.00 0.08 0.18 0.00
-2.8: 0.55 0.00 0.00 0.08 0.20 0.00
-2.6: 0.58 0.00 0.00 0.08 0.21 0.00
-2.4: 0.44 0.00 0.00 0.05 0.16 0.00
-2.2: 0.66 0.01 0.00 0.07 0.24 0.00
-2.0: 0.78 0.01 0.00 0.06 0.30 0.01
-1.8: 0.73 0.01 0.00 0.06 0.28 0.01
-1.6: 0.75 0.01 0.00 0.06 0.30 0.01
-1.4: 0.81 0.01 0.00 0.07 0.33 0.01
-1.2: 0.81 0.01 0.00 0.05 0.35 0.01
-1.0: 0.92 0.00 0.01 0.05 0.40 0.01
-0.8: 0.89 0.00 0.01 0.05 0.40 0.01
-0.6: 0.85 0.00 0.01 0.04 0.40 0.01
-0.4: 0.82 0.00 0.01 0.03 0.40 0.01
-0.2: 0.54 0.00 0.00 0.02 0.27 0.01
0.0: 0.20 0.00 0.00 0.00 0.11 0.00
0.2: 0.06 0.00 0.00 0.00 0.03 0.00
0.4: 0.10 0.00 0.00 0.01 0.04 0.00
0.6: 0.02 0.00 0.00 0.00 0.01 0.00
0.8: 0.15 0.00 0.00 0.02 0.05 0.00
1.0: 0.38 0.00 0.00 0.05 0.13 0.01
1.2: 0.39 0.00 0.00 0.05 0.14 0.01
1.4: 0.56 0.00 0.00 0.07 0.21 0.01
1.6: 0.57 0.00 0.00 0.07 0.22 0.02
1.8: 0.52 0.00 0.00 0.08 0.18 0.01
2.0: 0.53 0.00 0.01 0.09 0.16 0.01
2.2: 0.64 0.01 0.01 0.10 0.21 0.02
2.4: 0.64 0.01 0.01 0.10 0.23 0.01
2.6: 0.71 0.00 0.01 0.11 0.26 0.02
2.8: 0.67 0.00 0.01 0.11 0.24 0.02
3.0: 0.62 0.01 0.01 0.11 0.21 0.01
3.2: 0.53 0.01 0.01 0.09 0.19 0.01
3.4: 0.46 0.01 0.01 0.07 0.15 0.01
3.6: 0.37 0.02 0.01 0.07 0.09 0.01
3.8: 0.27 0.02 0.01 0.04 0.04 0.01
4.0: 0.30 0.03 0.01 0.03 0.03 0.01
4.2: 0.32 0.03 0.02 0.02 0.03 0.01
4.4: 0.39 0.04 0.02 0.02 0.03 0.02
4.6: 0.36 0.03 0.02 0.02 0.02 0.02
4.8: 0.50 0.02 0.04 0.02 0.03 0.03
5.0: 0.59 0.04 0.04 0.03 0.04 0.03
5.2: 0.70 0.05 0.05 0.03 0.04 0.04
5.4: 0.71 0.05 0.06 0.02 0.05 0.04
5.6: 0.78 0.05 0.07 0.02 0.05 0.05

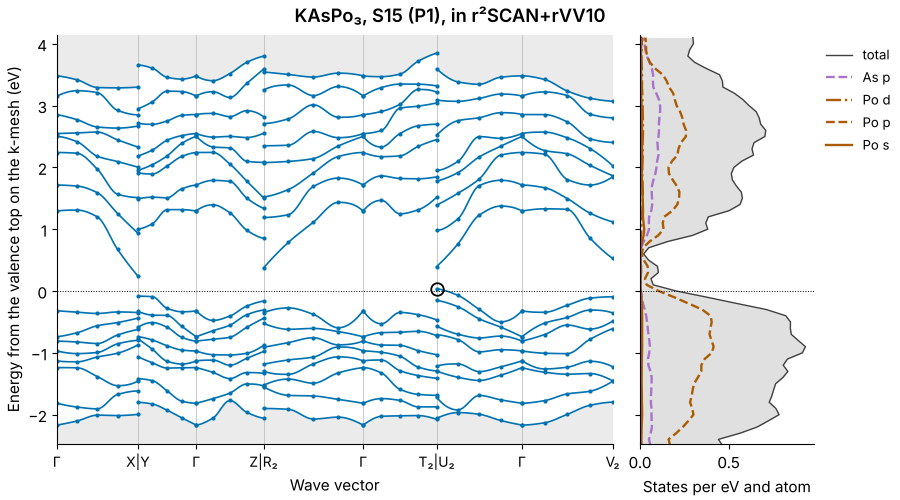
Bands and density of states of S15, in its cell of 10 atoms. The gap is 0.20 eV and indirect. The valence top lies at U₂ with most weight on Po p, and the conduction bottom at k = (0.50, 0.20, 0.00) in the calculated cell's axes with most on Po p. Dots are calculated levels and lines join them in order of energy; only 16 bands round the valence top were kept, and any others lie in the grey areas. A ring marks the valence top.

S227, an ordered state, has 20 atoms in the cell that was calculated.
Relaxed:
P1; a 8.490, b 8.623, c 10.976, α 90.2, β 94.1, γ 104.3
K 0.031 0.540 0.108
K 0.642 0.958 0.467
K 0.396 0.913 0.003
K 0.298 0.388 0.496
Po 0.106 0.689 0.751
Po 0.040 0.999 0.626
Po 0.470 0.110 0.716
Po 0.236 0.966 0.329
Po 0.472 0.649 0.236
Po 0.892 0.521 0.415
Po 0.526 0.774 0.733
Po 0.764 0.524 0.827
Po 0.225 0.388 0.858
Po 0.853 0.818 0.253
Po 0.798 0.128 0.110
Po 0.234 0.212 0.132
As 0.793 0.267 0.694
As 0.956 0.132 0.831
As 0.676 0.273 0.294
As 0.551 0.398 0.126
K has 6 to 9 Po at 3.42–4.46 Å (uncounted ones from 4.31); As has 2 Po at 2.72–2.78 Å; As–As contacts of 2.44–2.46 Å; Po–Po contacts of 3.04–3.23 Å.
By those neighbours, the K polyhedra share corners, edges and faces with one another and form a three-dimensional network; no two As share an anion. All the bonds between cations and anions together form a three-dimensional network.
Volume 38.82 Å³/atom. Energy +33.3 meV/atom above DFT's lowest, where the learned potential had +22.7 above its own lowest of these.
On the final k-mesh, 3×3×2, the largest force is 0.076 eV/Å.
The gap is 0.68 eV, and the smallest direct one 0.82 eV.
The valence top lies at T_2, and is, by the weights at the k-mesh's own edge, 83% Po p and 10% As p. Its inverse masses along x, y and z are 3.53, 2.40 and 0.51 per electron mass.
The conduction bottom lies at k = (0.000, 0.333, 0.000) in the calculated cell's axes, and is, by the weights at the k-mesh's own edge, 68% Po p, 12% As p, 8% Po s and 4% Po d. Its inverse masses along x, y and z are 3.30, 1.71 and -0.18 per electron mass.
The relaxation and the bands in r²SCAN+rVV10 took 7328 s on 60 CPU cores (Intel(R) Xeon(R) Processor), not counting earlier runs of it.
In our DFT code, on that code's own k-mesh, r²SCAN without rVV10 gives a gap of 0.71 eV and the hybrid with 5.2% exact exchange 0.89 eV. That share is 1/ε∞, with ε∞ = 19.16 from r²SCAN's linear response for S15, since this one's own ε∞ wasn't calculated. Adding the shift gives 0.86 eV.

S37, an ordered state, has 20 atoms in the cell that was calculated.
Its relaxation, from the learned potential's structure, with the volume in Å³/atom, the pressure in GPa, the largest force in eV/Å and the energy in meV/atom above the last step's:
38.951 -0.33 0.258 +11.93
38.177 +0.12 0.402 +11.64
37.853 +0.18 0.449 +10.80
37.822 -0.14 0.546 +12.70
37.967 -0.03 0.320 +7.18
38.054 -0.19 0.402 +6.45
37.903 -0.02 0.256 +5.02
37.783 -0.06 0.562 +9.14
37.712 +0.04 0.451 +3.87
37.504 -0.09 0.370 +5.09
37.785 0.00 0.516 +3.18
37.568 +0.03 0.471 +4.63
37.669 -0.07 0.370 +2.85
37.683 +0.03 0.443 +4.93
37.440 +0.20 0.320 +3.57
37.669 -0.07 0.368 +2.83
36.920 +0.38 0.453 +5.31
37.838 +0.10 0.715 +9.36
37.757 -0.03 0.971 +10.37
37.474 +0.26 0.593 +6.08
38.215 -0.17 0.827 +12.80
37.458 +0.15 0.445 +5.64
37.834 +0.14 0.565 +6.61
37.590 -0.12 0.559 +7.08
37.669 -0.04 0.329 +7.93
36.920 +0.41 0.389 +9.44
37.611 +0.06 0.437 +9.44
38.090 -0.12 0.619 +8.76
37.474 +0.15 0.404 +7.18
37.815 +0.05 0.448 +7.42
37.829 +0.03 0.688 +8.74
37.850 +0.06 0.501 +7.22
37.936 -0.10 0.420 +7.46
38.054 -0.15 0.427 +10.08
37.971 0.00 0.397 +6.87
37.759 -0.03 0.343 +7.45
37.669 +0.26 0.362 +5.80
37.558 +0.13 0.319 +5.77
38.171 -0.41 0.596 +8.28
37.606 +0.18 0.459 +5.81
38.078 -0.15 0.381 +7.31
37.731 +0.06 0.304 +5.60
37.982 -0.08 0.338 +5.65
37.615 +0.05 0.343 +5.60
37.881 -0.09 0.362 +4.62
37.881 -0.06 0.418 +7.61
38.643 -0.47 0.478 +9.25
37.678 +0.18 0.443 +7.56
37.455 +0.35 0.625 +13.55
37.955 -0.21 0.520 +5.31
37.636 +0.11 0.457 +6.57
37.840 -0.13 0.391 +6.44
37.676 +0.09 0.289 +3.24
37.777 +0.05 0.644 +11.37
37.636 +0.18 0.428 +7.54
37.776 -0.17 0.392 +5.74
37.928 -0.12 0.176 +2.50
37.512 +0.30 0.551 +5.06
37.846 -0.26 0.358 +4.20
37.302 +0.35 0.432 +5.79
37.777 +0.05 0.328 +2.52
37.555 -0.01 0.325 +2.75
37.759 +0.05 0.349 +2.95
37.662 -0.01 0.253 +1.57
37.522 +0.17 0.238 +1.18
37.971 -0.14 0.402 +4.65
37.760 -0.07 0.135 +0.61
37.772 -0.04 0.126 +0.49
37.616 +0.06 0.085 +0.39
37.650 +0.05 0.110 +0.32
37.746 -0.05 0.075 +0.15
37.681 +0.02 0.059 +0.08
37.652 +0.04 0.040 +0.04
37.699 +0.01 0.040 +0.02
37.691 +0.03 0.022 +0.01
37.721 +0.03 0.013 0.00
The relaxation didn't finish. Its last structure:
P1; a 7.688, b 8.377, c 12.922, α 94.9, β 106.1, γ 106.5
K 0.469 0.971 0.037
K 0.803 0.591 0.476
K 0.467 0.970 0.536
K 0.802 0.592 0.976
Po 0.629 0.151 0.321
Po 0.603 0.661 0.202
Po 0.246 0.315 0.262
Po 0.208 0.807 0.244
Po 0.231 0.301 0.008
Po 0.903 0.460 0.233
Po 0.630 0.152 0.820
Po 0.604 0.662 0.702
Po 0.247 0.315 0.762
Po 0.209 0.808 0.745
Po 0.231 0.301 0.507
Po 0.904 0.460 0.734
As 0.914 0.018 0.410
As 0.933 0.965 0.225
As 0.915 0.018 0.910
As 0.933 0.965 0.725
K has 6 or 7 Po at 3.55–4.25 Å; As has 2 or 3 Po at 2.76–3.12 Å; As–As contacts of 2.45 Å; Po–Po contacts of 3.14–3.22 Å.
By those neighbours, the K polyhedra share corners and edges with one another and form a three-dimensional network; no two As share an anion. All the bonds between cations and anions together form a three-dimensional network.

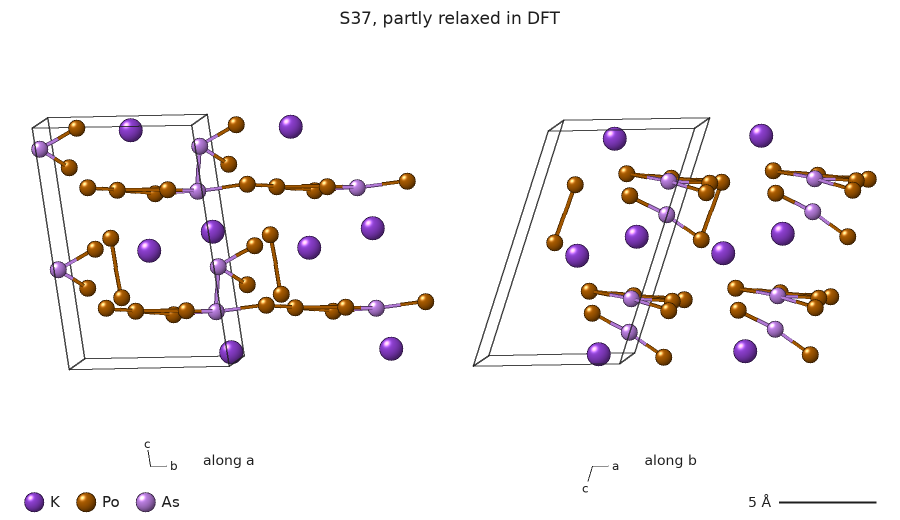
S37, partly relaxed in DFT, seen along a (left) and along b (right), with its conventional cell outlined. The bonds of K are left out.

Volume 37.72 Å³/atom. Energy +10.3 meV/atom above DFT's lowest, where the learned potential had +12.1 above its own lowest of these.
On the final k-mesh, 5×4×3, the largest force is 0.126 eV/Å.
It is a metal, with 0.168 states per eV and atom at the Fermi level, whose weight in the atoms' spheres is 83% Po p, 5% As p and 4% Po s.
The relaxation and the bands in r²SCAN+rVV10 took 27305 s on 60 CPU cores (Intel(R) Xeon(R) Processor), not counting earlier runs of it.
The bands nearest the Fermi level, in eV from it:
Γ: -1.25 -1.25 -1.04 -0.99 -0.89 -0.74 -0.50 -0.39 0.73 0.88 1.16 1.74 1.81 2.04 2.07 2.44
X: -1.23 -1.18 -1.18 -0.89 -0.88 -0.53 -0.53 0.89 0.90 1.29 1.29 1.66 1.67 1.91 1.91 2.49
Y: -0.92 -0.89 -0.86 -0.69 -0.47 -0.39 -0.06 0.27 0.74 0.86 1.37 1.51 1.55 1.65 1.77 1.82
Z: -0.91 -0.54 -0.53 -0.19 -0.18 -0.05 -0.05 0.64 0.64 0.94 0.95 1.27 1.28 1.35 1.36 1.89
R: -1.52 -1.48 -1.01 -0.98 -0.95 -0.80 -0.59 -0.29 0.84 0.97 1.23 1.89 1.98 2.26 2.46 2.70
T: -1.48 -1.33 -1.32 -0.86 -0.86 -0.58 -0.57 0.93 0.93 1.26 1.26 1.94 1.95 2.25 2.25 2.64
U: -0.87 -0.66 -0.62 -0.46 -0.15 -0.13 -0.11 0.09 0.43 0.75 0.76 0.99 1.09 1.32 1.86 1.88
V: -0.98 -0.88 -0.88 -0.45 -0.45 0.12 0.12 0.78 0.78 1.33 1.33 1.51 1.51 1.73 1.73 1.88
0.5 of the way from Γ to X: -1.22 -1.22 -1.06 -1.00 -0.77 -0.52 -0.51 0.03 0.85 0.90 1.30 1.75 1.89 2.00 2.20 2.35
0.5 of the way from Y to Γ: -1.09 -0.96 -0.89 -0.86 -0.72 -0.71 -0.25 -0.23 1.07 1.11 1.24 1.25 1.82 1.87 2.03 2.20
0.5 of the way from Γ to Z: -1.12 -0.93 -0.92 -0.78 -0.65 -0.37 -0.35 0.07 1.03 1.11 1.26 1.44 1.79 1.89 2.05 2.20
0.5 of the way from R to Γ: -1.31 -1.18 -1.10 -0.91 -0.79 -0.57 -0.56 -0.28 0.79 0.98 1.21 1.75 1.84 2.07 2.11 2.50
0.5 of the way from Γ to T: -1.37 -1.11 -1.04 -0.71 -0.69 -0.65 -0.34 0.00 0.91 0.97 1.33 1.82 1.93 2.08 2.18 2.31
0.5 of the way from U to Γ: -1.32 -1.13 -0.89 -0.83 -0.74 -0.66 -0.42 -0.20 1.12 1.16 1.35 1.40 1.69 1.83 2.05 2.21
0.5 of the way from Γ to V: -1.06 -0.88 -0.86 -0.76 -0.71 -0.33 -0.23 0.05 0.94 1.10 1.22 1.34 1.86 1.91 2.04 2.24
The density of states per eV and atom, smeared by 0.1 eV, against the energy in eV from the Fermi level. An orbital's share counts only what lies in the atoms' spheres. Energies with no states are left out. Columns: total, K d, As p, Po p, Po d.
-5.4: 0.02 0.00 0.00 0.01 0.00
-5.2: 0.13 0.00 0.02 0.04 0.00
-5.0: 0.39 0.00 0.05 0.13 0.00
-4.8: 0.47 0.00 0.06 0.15 0.00
-4.6: 0.60 0.00 0.09 0.19 0.00
-4.4: 0.60 0.00 0.10 0.19 0.00
-4.2: 0.60 0.00 0.10 0.19 0.00
-4.0: 0.68 0.00 0.11 0.22 0.00
-3.8: 0.44 0.00 0.07 0.15 0.00
-3.6: 0.75 0.00 0.13 0.24 0.01
-3.4: 0.53 0.00 0.09 0.17 0.00
-3.2: 0.54 0.00 0.07 0.19 0.00
-3.0: 0.72 0.00 0.10 0.26 0.01
-2.8: 0.62 0.00 0.08 0.22 0.00
-2.6: 0.70 0.00 0.08 0.26 0.01
-2.4: 0.64 0.00 0.07 0.23 0.00
-2.2: 0.73 0.00 0.07 0.27 0.01
-2.0: 0.64 0.00 0.06 0.24 0.01
-1.8: 0.76 0.00 0.06 0.30 0.01
-1.6: 0.85 0.00 0.05 0.36 0.01
-1.4: 0.80 0.00 0.04 0.35 0.01
-1.2: 0.74 0.00 0.05 0.33 0.01
-1.0: 0.71 0.00 0.05 0.32 0.01
-0.8: 0.81 0.00 0.05 0.38 0.01
-0.6: 0.60 0.00 0.04 0.28 0.01
-0.4: 0.53 0.00 0.03 0.26 0.01
-0.2: 0.31 0.00 0.01 0.16 0.00
0.0: 0.15 0.00 0.00 0.08 0.00
0.2: 0.10 0.00 0.00 0.05 0.00
0.4: 0.24 0.00 0.01 0.11 0.01
0.6: 0.23 0.00 0.02 0.09 0.01
0.8: 0.47 0.00 0.07 0.16 0.01
1.0: 0.44 0.00 0.07 0.15 0.01
1.2: 0.45 0.00 0.06 0.17 0.01
1.4: 0.36 0.00 0.05 0.13 0.01
1.6: 0.31 0.00 0.05 0.11 0.01
1.8: 0.58 0.01 0.10 0.18 0.01
2.0: 0.69 0.01 0.11 0.24 0.02
2.2: 0.65 0.01 0.10 0.23 0.01
2.4: 0.65 0.01 0.10 0.22 0.01
2.6: 0.71 0.01 0.12 0.24 0.02
2.8: 0.55 0.01 0.09 0.19 0.01
3.0: 0.54 0.01 0.08 0.19 0.01
3.2: 0.47 0.01 0.06 0.15 0.01
3.4: 0.50 0.01 0.09 0.14 0.01
3.6: 0.36 0.01 0.05 0.07 0.01
3.8: 0.45 0.02 0.03 0.07 0.01
4.0: 0.42 0.02 0.03 0.06 0.01
4.2: 0.39 0.03 0.02 0.03 0.02
4.4: 0.51 0.03 0.02 0.04 0.03
4.6: 0.61 0.04 0.02 0.04 0.04
4.8: 0.71 0.05 0.02 0.05 0.05
5.0: 0.81 0.07 0.03 0.05 0.05
5.2: 0.73 0.07 0.02 0.05 0.05
5.4: 0.78 0.09 0.02 0.05 0.05
5.6: 0.81 0.10 0.02 0.05 0.05
5.8: 0.77 0.11 0.02 0.04 0.05
6.0: 0.86 0.14 0.02 0.05 0.05
6.2: 0.93 0.17 0.02 0.05 0.05

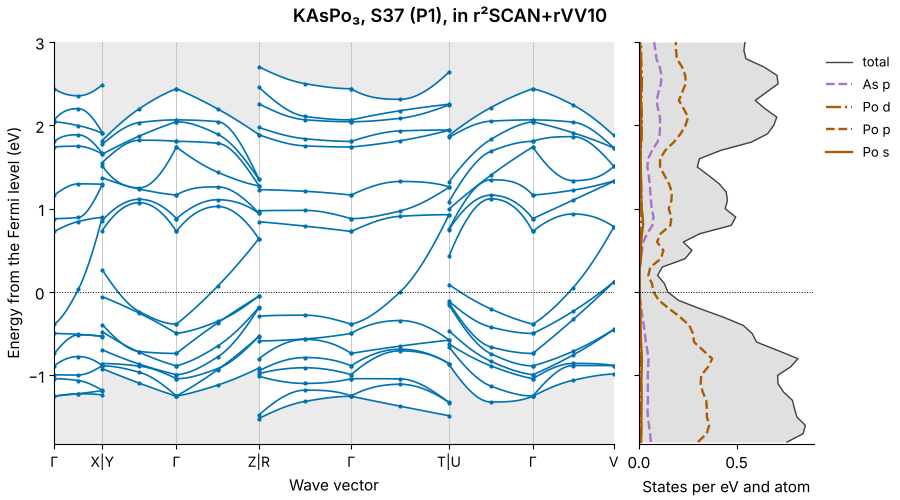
Bands and density of states of S37, in its cell of 20 atoms. It is a metal. Dots are calculated levels and lines join them in order of energy; only 16 bands round the Fermi level were kept, and any others lie in the grey areas.

S4, an ordered state, has 30 atoms in the cell that was calculated.
Its relaxation, from the learned potential's structure, with the volume in Å³/atom, the pressure in GPa, the largest force in eV/Å and the energy in meV/atom above the last step's:
38.996 -0.27 0.356 +9.88
38.220 +0.12 0.488 +10.98
38.450 -0.13 0.288 +5.33
37.932 -0.07 0.345 +2.63
37.536 -0.04 0.289 +1.25
37.048 +0.12 0.369 +0.90
36.877 +0.11 0.418 +1.79
37.127 -0.06 0.280 +0.19
36.976 -0.02 0.495 +1.45
37.197 -0.25 0.382 +1.50
36.821 +0.25 0.519 +0.51
36.883 -0.02 0.478 -0.06
36.785 0.00 0.298 -0.30
36.884 +0.03 0.374 -0.17
36.969 -0.01 0.320 -0.77
36.978 +0.12 0.428 +1.05
36.868 -0.12 0.343 -0.08
36.716 +0.14 0.347 -0.20
36.856 -0.01 0.362 +0.45
36.969 -0.01 0.322 -0.77
36.234 +0.47 0.374 +0.85
36.716 -0.06 0.354 +0.47
36.852 +0.13 0.641 +3.83
36.852 +0.03 0.308 +0.84
36.987 -0.03 0.489 +0.58
36.905 -0.01 0.371 +2.30
36.916 +0.07 0.478 +1.60
36.703 +0.04 0.281 -0.27
36.969 -0.01 0.322 -0.77
36.234 +0.47 0.370 +0.87
36.705 -0.05 0.357 +0.60
36.822 +0.14 0.621 +3.77
36.969 0.00 0.321 -0.77
36.234 +0.47 0.373 +0.88
36.715 -0.06 0.348 +0.62
36.816 +0.14 0.603 +3.39
36.886 +0.01 0.313 +1.18
36.954 -0.01 0.517 +1.00
36.843 +0.02 0.402 +3.41
36.962 +0.03 0.485 +1.60
36.658 +0.08 0.329 +0.09
36.969 +0.03 0.310 +15.04
37.713 -0.35 0.382 +16.83
36.674 +0.04 0.421 +15.00
36.969 0.00 0.321 -0.77
36.234 +0.47 0.371 +0.87
36.714 -0.06 0.359 +0.64
36.807 +0.14 0.608 +3.43
36.876 +0.02 0.317 +0.91
36.961 -0.01 0.513 +0.98
36.872 +0.01 0.392 +3.13
36.950 +0.04 0.479 +1.54
36.650 +0.08 0.320 0.00
The relaxation didn't finish. Its last structure:
P1; a 6.548, b 9.540, c 17.942, α 96.3, β 91.1, γ 95.1
K 0.792 0.813 0.128
K 0.836 0.760 0.573
K 0.166 0.166 0.438
K 0.224 0.119 0.881
K 0.460 0.507 0.777
K 0.550 0.427 0.232
Po 0.647 0.021 0.435
Po 0.072 0.576 0.244
Po 0.750 0.096 0.262
Po 0.506 0.554 0.425
Po 0.244 0.039 0.241
Po 0.002 0.519 0.419
Po 0.942 0.355 0.765
Po 0.356 0.910 0.571
Po 0.010 0.414 0.589
Po 0.759 0.897 0.767
Po 0.507 0.378 0.585
Po 0.250 0.836 0.747
Po 0.264 0.687 0.098
Po 0.744 0.239 0.918
Po 0.226 0.753 0.919
Po 0.287 0.206 0.083
Po 0.722 0.724 0.929
Po 0.781 0.181 0.092
As 0.554 0.784 0.340
As 0.189 0.822 0.333
As 0.819 0.111 0.674
As 0.453 0.147 0.667
As 0.314 0.445 0.005
As 0.689 0.485 0.008
K has 7 to 9 Po at 3.42–4.17 Å; As has 2 Po at 2.70–2.81 Å; As–As contacts of 2.45–2.46 Å; Po–Po contacts of 3.18–3.24 Å.
By those neighbours, the K polyhedra share corners and edges with one another and form a three-dimensional network; no two As share an anion. All the bonds between cations and anions together form a three-dimensional network.

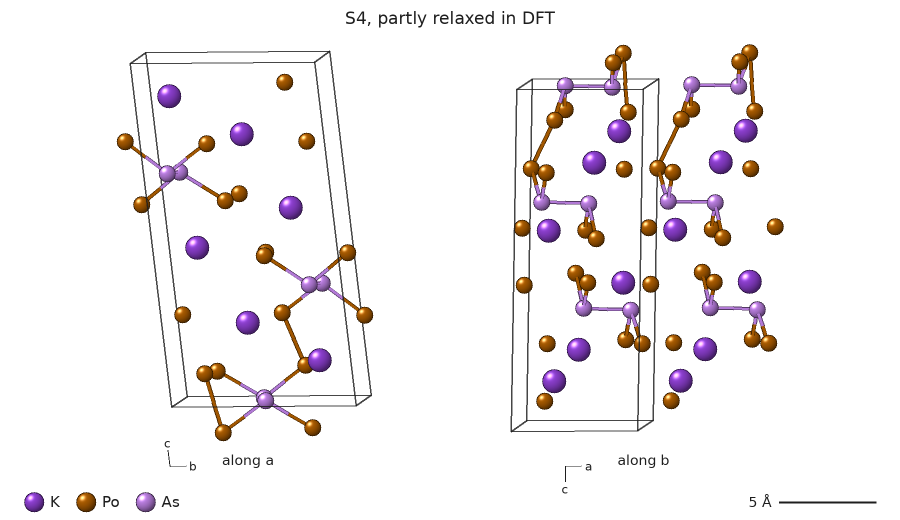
S4, partly relaxed in DFT, seen along a (left) and along b (right), with its conventional cell outlined. The bonds of K are left out.

Volume 36.97 Å³/atom. Energy +13.5 meV/atom above DFT's lowest, where the learned potential had +3.8 above its own lowest of these.
On the final k-mesh, 5×4×2, the largest force is 0.308 eV/Å.
It is a metal, with 0.260 states per eV and atom at the Fermi level, whose weight in the atoms' spheres is 82% Po p, 7% Po s, 5% As p and 3% Po d.
The relaxation and the bands in r²SCAN+rVV10 took 11046 s on 16 CPU cores (AMD EPYC), not counting earlier runs of it.
The bands nearest the Fermi level, in eV from it:
Γ: -1.23 -1.17 -1.04 -0.87 -0.75 -0.72 -0.67 -0.50 0.24 0.33 0.78 0.80 1.04 1.09 1.12 1.61
X: -1.41 -1.37 -1.32 -1.18 -1.17 -1.01 -0.99 -0.84 -0.73 -0.63 -0.60 -0.49 -0.47 -0.33 -0.19 0.81
Y: -1.24 -1.12 -1.01 -0.98 -0.96 -0.90 -0.56 -0.38 0.27 0.39 0.67 0.94 1.00 1.10 1.39 1.43
Z: -1.36 -1.24 -1.15 -1.05 -0.95 -0.77 -0.71 -0.23 -0.14 0.92 0.97 0.98 1.07 1.11 1.13 1.27
R_2: -1.35 -1.27 -1.24 -1.14 -1.13 -1.00 -0.99 -0.77 -0.76 -0.71 -0.62 -0.61 -0.59 -0.45 0.03 0.27
T_2: -1.24 -1.14 -1.07 -0.83 -0.69 -0.64 -0.59 -0.46 -0.23 0.31 0.84 0.93 1.04 1.09 1.46 1.48
U_2: -1.30 -1.25 -1.20 -1.09 -1.06 -1.04 -0.86 -0.82 -0.78 -0.76 -0.64 -0.61 -0.57 -0.56 0.09 0.26
V_2: -1.33 -1.31 -1.26 -1.10 -1.07 -0.99 -0.95 -0.87 -0.80 -0.70 -0.63 -0.53 -0.42 -0.39 -0.30 0.71
0.5 of the way from Γ to X: -1.42 -1.28 -1.14 -1.06 -1.01 -0.88 -0.67 -0.58 -0.01 0.52 0.62 0.73 0.79 0.98 1.05 1.06
0.5 of the way from Y to Γ: -1.22 -1.15 -1.10 -0.91 -0.83 -0.67 -0.56 -0.41 -0.18 0.70 0.79 0.90 1.00 1.10 1.12 1.51
0.5 of the way from Γ to Z: -1.30 -1.21 -1.10 -0.98 -0.80 -0.71 -0.58 -0.42 -0.08 0.63 0.73 0.93 0.97 1.06 1.48 1.54
0.5 of the way from R_2 to Γ: -1.40 -1.30 -1.17 -1.12 -1.02 -0.86 -0.68 -0.51 -0.30 0.64 0.70 0.77 0.90 1.02 1.06 1.09
0.5 of the way from Γ to T_2: -1.36 -1.22 -1.05 -1.03 -0.91 -0.80 -0.67 -0.30 0.00 0.74 0.76 0.88 0.99 1.06 1.37 1.45
0.5 of the way from U_2 to Γ: -1.33 -1.29 -1.24 -1.10 -0.93 -0.84 -0.74 -0.52 0.03 0.21 0.69 0.74 0.82 0.98 1.08 1.12
0.5 of the way from Γ to V_2: -1.39 -1.34 -1.16 -1.11 -0.96 -0.89 -0.76 -0.51 -0.01 0.61 0.65 0.69 0.77 0.96 1.04 1.13
The density of states per eV and atom, smeared by 0.1 eV, against the energy in eV from the Fermi level. An orbital's share counts only what lies in the atoms' spheres. Energies with no states are left out. Columns: total, K s, K d, As p, Po p.
-5.6: 0.02 0.00 0.00 0.00 0.01
-5.4: 0.13 0.00 0.00 0.02 0.04
-5.2: 0.30 0.00 0.00 0.05 0.09
-5.0: 0.37 0.00 0.00 0.07 0.11
-4.8: 0.46 0.00 0.00 0.09 0.13
-4.6: 0.54 0.00 0.00 0.09 0.17
-4.4: 0.56 0.00 0.00 0.09 0.17
-4.2: 0.74 0.00 0.00 0.12 0.23
-4.0: 0.69 0.00 0.00 0.12 0.21
-3.8: 0.64 0.00 0.00 0.12 0.20
-3.6: 0.64 0.00 0.00 0.11 0.21
-3.4: 0.62 0.00 0.00 0.09 0.22
-3.2: 0.60 0.00 0.00 0.07 0.22
-3.0: 0.56 0.01 0.00 0.06 0.21
-2.8: 0.54 0.01 0.00 0.06 0.20
-2.6: 0.68 0.01 0.00 0.08 0.25
-2.4: 0.74 0.01 0.00 0.07 0.28
-2.2: 0.82 0.01 0.00 0.07 0.32
-2.0: 0.90 0.01 0.00 0.06 0.37
-1.8: 0.89 0.01 0.01 0.05 0.38
-1.6: 0.88 0.00 0.01 0.05 0.39
-1.4: 0.72 0.00 0.01 0.04 0.32
-1.2: 0.74 0.00 0.01 0.04 0.34
-1.0: 0.65 0.00 0.01 0.04 0.29
-0.8: 0.48 0.00 0.00 0.03 0.22
-0.6: 0.44 0.00 0.00 0.02 0.21
-0.4: 0.35 0.00 0.00 0.01 0.17
-0.2: 0.20 0.00 0.00 0.01 0.10
0.0: 0.26 0.00 0.00 0.01 0.13
0.2: 0.30 0.00 0.00 0.01 0.15
0.4: 0.15 0.00 0.00 0.01 0.07
0.6: 0.16 0.00 0.00 0.02 0.06
0.8: 0.40 0.00 0.00 0.06 0.13
1.0: 0.63 0.01 0.01 0.11 0.19
1.2: 0.60 0.00 0.01 0.10 0.19
1.4: 0.53 0.00 0.00 0.09 0.19
1.6: 0.63 0.00 0.01 0.10 0.22
1.8: 0.70 0.00 0.01 0.12 0.24
2.0: 0.83 0.01 0.01 0.14 0.27
2.2: 0.55 0.00 0.00 0.09 0.19
2.4: 0.36 0.00 0.00 0.04 0.17
2.6: 0.40 0.00 0.00 0.05 0.18
2.8: 0.52 0.01 0.01 0.10 0.17
3.0: 0.52 0.01 0.01 0.11 0.16
3.2: 0.32 0.01 0.00 0.07 0.09
3.4: 0.17 0.02 0.00 0.03 0.03
3.6: 0.23 0.03 0.01 0.03 0.03
3.8: 0.27 0.04 0.01 0.02 0.03
4.0: 0.38 0.05 0.02 0.03 0.04
4.2: 0.41 0.04 0.03 0.01 0.03
4.4: 0.66 0.05 0.05 0.02 0.05
4.6: 0.73 0.05 0.06 0.02 0.05

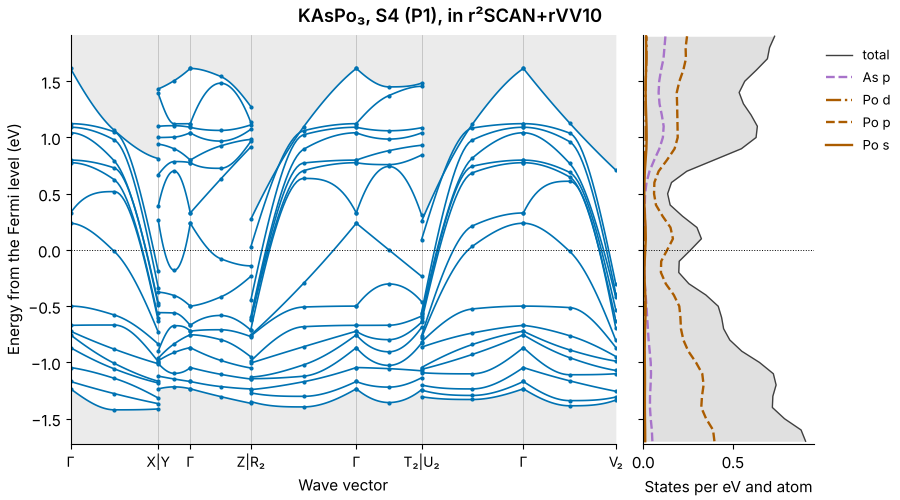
Bands and density of states of S4, in its cell of 30 atoms. It is a metal. Dots are calculated levels and lines join them in order of energy; only 16 bands round the Fermi level were kept, and any others lie in the grey areas.

S41, an ordered state, has 20 atoms in the cell that was calculated.
Relaxed:
Cm; a 25.570, b 6.606, c 8.999, α 90.0, β 90.1, γ 90.0
K 2a 0.076 0.500 0.325
K 2a 0.101 0.000 0.027
K 2a 0.352 0.000 0.623
K 2a 0.326 0.500 0.325
Po 4b 0.091 0.254 0.681
Po 4b 0.202 0.753 0.241
Po 4b 0.473 0.250 0.054
Po 4b 0.452 0.750 0.411
Po 4b 0.223 0.247 0.598
Po 4b 0.341 0.753 0.971
As 4b 0.236 0.193 0.927
As 4b 0.485 0.807 0.724
K has 6 or 8 Po at 3.54–3.97 Å; As has 3 Po at 2.76–3.00 Å; As–As contacts of 2.54 Å.
By those neighbours, the K polyhedra share corners and edges with one another and form a three-dimensional network; no two As share an anion. All the bonds between cations and anions together form a three-dimensional network.
Volume 38.00 Å³/atom. Energy +54.3 meV/atom above DFT's lowest, where the learned potential had +16.5 above its own lowest of these.
On the final k-mesh, 5×4×3, the largest force is 0.017 eV/Å.
It is a metal, with 0.398 states per eV and atom at the Fermi level, whose weight in the atoms' spheres is 76% Po p, 12% As p, 6% Po s and 3% Po d.
The relaxation and the bands in r²SCAN+rVV10 took 9266 s on 60 CPU cores (AMD EPYC), not counting earlier runs of it.

S5, an ordered state, has 20 atoms in the cell that was calculated.
Its relaxation, from the learned potential's structure, with the volume in Å³/atom, the pressure in GPa, the largest force in eV/Å and the energy in meV/atom above the last step's:
39.089 -0.33 0.331 -6.73
38.312 +0.07 0.433 -6.32
38.374 -0.01 0.434 -8.67
37.966 -0.08 0.397 -9.93
37.410 +0.09 0.382 -13.04
37.098 +0.21 0.343 -13.74
37.472 +0.07 0.486 -13.43
37.647 -0.26 0.362 -14.65
37.334 +0.18 0.343 -15.91
37.538 -0.15 0.288 -15.50
37.334 +0.19 0.342 -15.91
36.591 +0.64 0.340 -15.09
37.339 -0.11 0.351 -14.66
37.244 -0.09 0.398 -14.77
37.120 +0.03 0.273 -15.75
37.175 -0.04 0.293 -16.82
36.878 +0.07 0.508 -13.26
37.242 -0.09 0.317 -16.46
37.030 -0.01 0.402 -16.50
37.245 +0.16 0.491 -13.09
36.885 +0.05 0.385 -14.97
37.021 -0.01 0.295 -15.60
37.169 +0.08 0.310 -16.21
37.049 -0.07 0.188 -17.90
36.902 +0.13 0.283 -17.09
37.113 +0.03 0.123 -18.78
37.041 +0.04 0.324 -17.48
37.030 -0.04 0.118 -18.88
37.007 +0.08 0.101 -19.18
37.092 -0.03 0.141 -18.87
37.073 -0.01 0.068 -19.36
37.034 +0.03 0.074 -19.35
37.052 +0.01 0.043 -19.44
37.040 +0.04 0.045 -19.43
37.068 0.00 0.018 -19.49
37.068 +0.07 0.194 -0.07
37.814 -0.32 0.254 +1.41
37.075 +0.11 0.299 +2.62
37.086 -0.17 0.438 +3.19
37.168 -0.14 0.288 +0.77
37.098 +0.04 0.569 +4.87
37.098 -0.10 0.305 +0.54
37.070 +0.03 0.303 +1.84
37.057 -0.06 0.300 0.00
The relaxation didn't finish. Its last structure:
P1; a 6.559, b 9.464, c 12.932, α 106.5, β 96.1, γ 101.9
K 0.945 0.286 0.968
K 0.758 0.798 0.546
K 0.279 0.275 0.473
K 0.082 0.804 0.050
Po 0.840 0.422 0.559
Po 0.535 0.677 0.968
Po 0.710 0.176 0.689
Po 0.133 0.886 0.799
Po 0.232 0.214 0.729
Po 0.638 0.916 0.813
Po 0.489 0.396 0.055
Po 0.197 0.658 0.457
Po 0.405 0.168 0.205
Po 0.806 0.862 0.290
Po 0.908 0.191 0.219
Po 0.328 0.892 0.329
As 0.016 0.575 0.770
As 0.365 0.526 0.753
As 0.668 0.551 0.267
As 0.016 0.500 0.246
K has 6 to 8 Po at 3.47–4.20 Å (uncounted ones from 4.29); As has 2 Po at 2.70–2.81 Å; As–As contacts of 2.45 Å; Po–Po contacts of 3.14–3.17 Å.
By those neighbours, the K polyhedra share corners, edges and faces with one another and form a three-dimensional network; no two As share an anion. All the bonds between cations and anions together form a three-dimensional network.

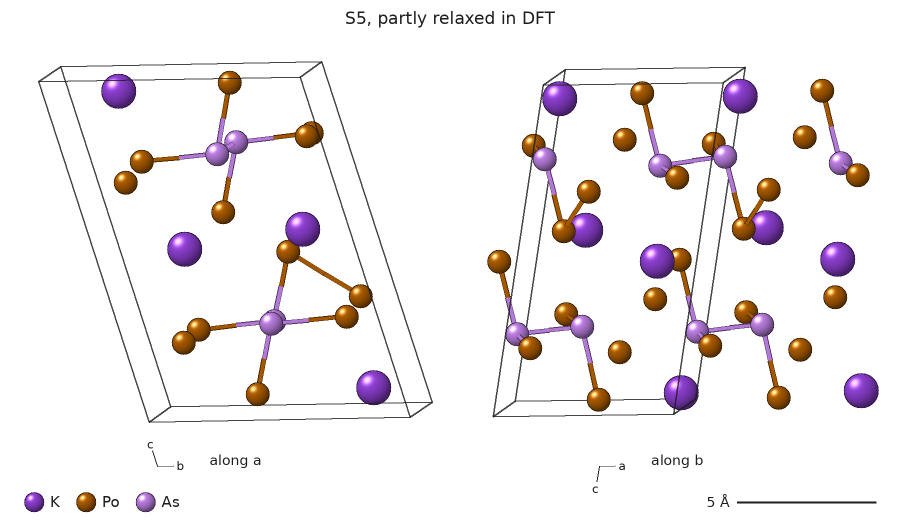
S5, partly relaxed in DFT, seen along a (left) and along b (right), with its conventional cell outlined. The bonds of K are left out.

Volume 37.07 Å³/atom. Energy +12.9 meV/atom above DFT's lowest, where the learned potential had +5.3 above its own lowest of these.
On the final k-mesh, 5×4×3, the largest force is 0.192 eV/Å.
It is a metal, with 0.232 states per eV and atom at the Fermi level, whose weight in the atoms' spheres is 82% Po p, 7% Po s, 5% As p and 3% Po d.
The relaxation and the bands in r²SCAN+rVV10 took 14254 s on 60 CPU cores (Intel(R) Xeon(R) Processor), not counting earlier runs of it.
The bands nearest the Fermi level, in eV from it:
Γ: -1.47 -1.42 -1.27 -1.21 -1.00 -0.92 -0.76 -0.67 0.95 1.12 1.18 1.24 1.50 1.64 1.89 2.00
X: -1.70 -1.42 -1.32 -1.21 -1.17 -1.10 -0.98 -0.75 -0.73 -0.64 -0.60 -0.45 0.17 1.05 1.30 1.52
Y: -1.59 -1.33 -1.27 -1.11 -1.07 -0.95 -0.90 -0.11 0.18 0.83 0.99 1.62 1.73 1.82 1.91 2.06
Z: -1.59 -1.50 -1.27 -1.23 -0.86 -0.66 -0.44 -0.43 0.28 0.62 0.85 1.02 1.13 1.60 1.68 1.93
R_2: -1.54 -1.53 -1.36 -1.35 -1.27 -1.23 -1.02 -0.93 -0.74 -0.69 -0.56 -0.52 0.72 0.74 1.07 1.25
T_2: -1.66 -1.42 -1.39 -0.95 -0.71 -0.64 -0.55 -0.33 -0.03 0.60 0.77 0.98 1.04 1.73 1.76 1.98
U_2: -1.58 -1.42 -1.39 -1.28 -1.27 -1.05 -0.97 -0.91 -0.80 -0.64 -0.59 -0.33 0.04 0.81 0.98 1.23
V_2: -1.59 -1.56 -1.53 -1.35 -1.09 -1.06 -0.97 -0.79 -0.71 -0.67 -0.65 -0.44 0.77 0.92 1.36 1.44
0.5 of the way from Γ to X: -1.70 -1.60 -1.43 -1.32 -1.18 -0.96 -0.85 -0.48 0.39 0.72 0.87 1.02 1.21 1.39 1.57 1.63
0.5 of the way from Y to Γ: -1.50 -1.35 -1.29 -1.13 -1.03 -0.97 -0.88 -0.40 0.56 0.96 1.06 1.51 1.65 1.72 1.89 2.04
0.5 of the way from Γ to Z: -1.63 -1.50 -1.41 -1.09 -0.94 -0.71 -0.63 -0.19 0.12 0.96 1.07 1.20 1.43 1.60 1.64 2.02
0.5 of the way from R_2 to Γ: -1.49 -1.47 -1.30 -1.28 -1.18 -1.10 -0.96 -0.28 0.15 0.67 0.86 1.03 1.15 1.34 1.41 1.57
0.5 of the way from Γ to T_2: -1.55 -1.42 -1.32 -1.10 -1.03 -0.75 -0.69 -0.43 0.51 0.92 1.08 1.16 1.32 1.45 1.67 1.90
0.5 of the way from U_2 to Γ: -1.56 -1.45 -1.37 -1.24 -1.15 -1.06 -0.93 -0.55 0.47 0.74 0.85 1.07 1.21 1.28 1.41 1.56
0.5 of the way from Γ to V_2: -1.64 -1.56 -1.43 -1.27 -1.18 -0.99 -0.83 -0.27 0.10 0.76 0.84 1.14 1.24 1.43 1.50 1.65
The density of states per eV and atom, smeared by 0.1 eV, against the energy in eV from the Fermi level. An orbital's share counts only what lies in the atoms' spheres. Energies with no states are left out. Columns: total, K d, As p, Po p, Po d.
-5.6: 0.01 0.00 0.00 0.00 0.00
-5.4: 0.12 0.00 0.02 0.04 0.00
-5.2: 0.31 0.00 0.05 0.09 0.00
-5.0: 0.41 0.00 0.07 0.12 0.00
-4.8: 0.41 0.00 0.08 0.12 0.00
-4.6: 0.53 0.00 0.09 0.16 0.00
-4.4: 0.58 0.00 0.09 0.18 0.00
-4.2: 0.70 0.00 0.12 0.22 0.00
-4.0: 0.74 0.00 0.13 0.24 0.00
-3.8: 0.68 0.00 0.13 0.21 0.00
-3.6: 0.61 0.00 0.10 0.21 0.00
-3.4: 0.62 0.00 0.09 0.22 0.00
-3.2: 0.56 0.00 0.07 0.21 0.00
-3.0: 0.62 0.00 0.07 0.24 0.00
-2.8: 0.52 0.00 0.06 0.19 0.00
-2.6: 0.62 0.00 0.07 0.22 0.00
-2.4: 0.74 0.00 0.07 0.28 0.01
-2.2: 0.81 0.00 0.07 0.32 0.01
-2.0: 0.81 0.00 0.06 0.33 0.01
-1.8: 0.95 0.01 0.06 0.40 0.01
-1.6: 0.89 0.01 0.05 0.39 0.01
-1.4: 0.84 0.01 0.04 0.38 0.01
-1.2: 0.70 0.01 0.03 0.32 0.01
-1.0: 0.70 0.01 0.05 0.32 0.01
-0.8: 0.48 0.00 0.03 0.22 0.00
-0.6: 0.45 0.00 0.02 0.21 0.01
-0.4: 0.40 0.00 0.01 0.20 0.01
-0.2: 0.12 0.00 0.00 0.06 0.00
0.0: 0.24 0.00 0.01 0.12 0.01
0.2: 0.30 0.00 0.01 0.15 0.01
0.4: 0.16 0.00 0.01 0.07 0.00
0.6: 0.19 0.00 0.03 0.07 0.00
0.8: 0.29 0.00 0.04 0.10 0.01
1.0: 0.56 0.00 0.10 0.17 0.01
1.2: 0.75 0.01 0.13 0.24 0.02
1.4: 0.58 0.01 0.10 0.20 0.01
1.6: 0.54 0.01 0.08 0.19 0.01
1.8: 0.70 0.01 0.11 0.24 0.02
2.0: 0.70 0.01 0.12 0.23 0.02
2.2: 0.69 0.01 0.12 0.23 0.01
2.4: 0.31 0.00 0.03 0.14 0.01
2.6: 0.38 0.00 0.04 0.18 0.01
2.8: 0.58 0.01 0.10 0.21 0.01
3.0: 0.59 0.01 0.14 0.16 0.02
3.2: 0.32 0.00 0.06 0.10 0.01
3.4: 0.17 0.00 0.02 0.03 0.00
3.6: 0.31 0.01 0.04 0.05 0.01
3.8: 0.31 0.01 0.03 0.04 0.01
4.0: 0.34 0.02 0.01 0.03 0.02
4.2: 0.43 0.02 0.01 0.03 0.03
4.4: 0.54 0.04 0.02 0.04 0.04
4.6: 0.66 0.05 0.02 0.05 0.04
4.8: 0.75 0.06 0.02 0.06 0.05
5.0: 0.78 0.08 0.02 0.05 0.05
5.2: 0.83 0.09 0.02 0.05 0.06
5.4: 0.85 0.10 0.02 0.05 0.06
5.6: 0.84 0.11 0.02 0.05 0.06
5.8: 0.85 0.13 0.02 0.05 0.06
6.0: 0.93 0.15 0.02 0.05 0.06
6.2: 0.95 0.17 0.02 0.05 0.06

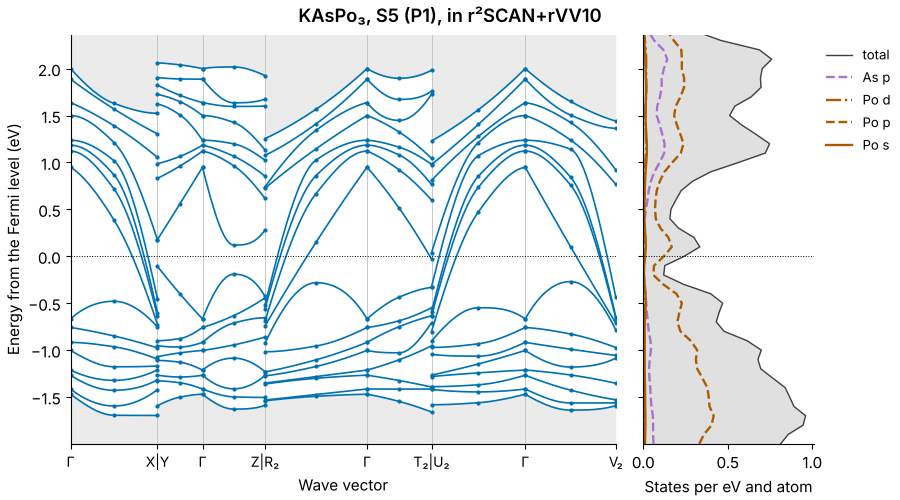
Bands and density of states of S5, in its cell of 20 atoms. It is a metal. Dots are calculated levels and lines join them in order of energy; only 16 bands round the Fermi level were kept, and any others lie in the grey areas.

S51, an ordered state, has 30 atoms in the cell that was calculated.
The relaxation didn't finish. Its last structure:
P1; a 6.579, b 6.865, c 25.898, α 92.6, β 93.0, γ 94.8
K 0.943 0.921 0.913
K 0.600 0.887 0.720
K 0.113 0.536 0.575
K 0.772 0.309 0.388
K 0.174 0.037 0.258
K 0.499 0.219 0.045
Po 0.424 0.001 0.854
Po 0.097 0.745 0.771
Po 0.698 0.451 0.933
Po 0.381 0.346 0.697
Po 0.175 0.436 0.933
Po 0.883 0.394 0.695
Po 0.621 0.620 0.529
Po 0.286 0.355 0.447
Po 0.785 0.004 0.595
Po 0.479 0.810 0.371
Po 0.285 0.049 0.592
Po 0.975 0.796 0.368
Po 0.956 0.332 0.151
Po 0.708 0.916 0.152
Po 0.951 0.538 0.270
Po 0.224 0.735 0.040
Po 0.447 0.515 0.262
Po 0.729 0.718 0.034
As 0.389 0.503 0.797
As 0.153 0.267 0.834
As 0.579 0.938 0.473
As 0.223 0.996 0.485
As 0.288 0.786 0.145
As 0.382 0.457 0.158
K has 8 or 9 Po at 3.49–4.17 Å; As has 2 Po at 2.70–2.85 Å; As–As contacts of 2.41–2.45 Å; Po–Po contacts of 3.03–3.23 Å.
By those neighbours, the K polyhedra share corners and edges with one another and form a three-dimensional network; no two As share an anion. All the bonds between cations and anions together form a three-dimensional network.
Volume 38.75 Å³/atom. Energy +34.6 meV/atom above DFT's lowest, where the learned potential had +13.8 above its own lowest of these.
On the final k-mesh, 5×5×2, the largest force is 0.388 eV/Å.
It is a metal, with 0.192 states per eV and atom at the Fermi level, whose weight in the atoms' spheres is 79% Po p, 8% As p, 7% Po s and 3% Po d.
The relaxation and the bands in r²SCAN+rVV10 took 17629 s on 60 CPU cores (AMD EPYC), not counting earlier runs of it.

S55, an ordered state, has 20 atoms in the cell that was calculated.
Relaxed:
P1; a 7.869, b 9.338, c 10.877, α 87.7, β 85.8, γ 78.6
K 0.641 0.738 0.979
K 0.149 0.802 0.474
K 0.349 0.269 0.018
K 0.832 0.232 0.530
Po 0.130 0.404 0.311
Po 0.019 0.102 0.212
Po 0.449 0.950 0.268
Po 0.877 0.586 0.690
Po 0.977 0.896 0.790
Po 0.552 0.045 0.729
Po 0.524 0.252 0.312
Po 0.726 0.536 0.273
Po 0.240 0.664 0.175
Po 0.483 0.745 0.678
Po 0.280 0.459 0.719
Po 0.769 0.336 0.841
As 0.759 0.798 0.363
As 0.916 0.842 0.167
As 0.237 0.195 0.636
As 0.089 0.150 0.835
K has 8 Po at 3.49–4.21 Å; As has 2 Po at 2.74–2.83 Å; As–As contacts of 2.44–2.45 Å; Po–Po contacts of 3.03–3.23 Å.
By those neighbours, the K polyhedra share corners and edges with one another and form a three-dimensional network; no two As share an anion. All the bonds between cations and anions together form a three-dimensional network.
Volume 39.06 Å³/atom. Energy +57.4 meV/atom above DFT's lowest, where the learned potential had +14.1 above its own lowest of these.
On the final k-mesh, 5×4×3, the largest force is 0.054 eV/Å.
The gap is 0.08 eV, and the smallest direct one 0.13 eV.
The valence top lies at T, and is, by the weights at the k-mesh's own edge, 73% Po p, 14% As p and 6% Po s. Its inverse masses along x, y and z are 9.37, 4.64 and 0.08 per electron mass.
The conduction bottom lies at V, and is, by the weights at the k-mesh's own edge, 74% Po p, 10% As p and 8% Po s. Its inverse masses along x, y and z are 0.98, 1.94 and 1.50 per electron mass.
The relaxation and the bands in r²SCAN+rVV10 took 10199 s on 60 CPU cores (Intel(R) Xeon(R) Processor), not counting earlier runs of it.

S6, an ordered state, has 60 atoms in the cell that was calculated.
Its relaxation, from the learned potential's structure, with the volume in Å³/atom, the pressure in GPa, the largest force in eV/Å and the energy in meV/atom above the last step's:
39.402 -0.25 0.482 +11.62
38.619 +0.17 0.598 +12.36
38.952 -0.21 0.275 +8.13
38.491 -0.18 0.232 +5.56
38.125 -0.06 0.217 +4.05
37.796 -0.01 0.232 +2.79
37.541 +0.02 0.259 +2.59
37.372 +0.03 0.315 +1.94
37.455 +0.05 0.633 +2.30
37.459 +0.11 0.528 +2.41
37.372 +0.04 0.316 +1.93
38.124 -0.35 0.309 +3.42
37.343 +0.19 0.550 +4.63
37.429 +0.06 0.524 +3.82
37.583 -0.04 0.258 +0.27
37.760 +0.05 0.698 +1.51
37.544 +0.06 0.420 +1.01
37.712 -0.03 0.244 -0.44
37.622 +0.09 0.506 -0.05
37.712 +0.01 0.248 -0.44
38.471 -0.39 0.315 +1.53
37.533 +0.13 0.476 +0.01
37.675 0.00 0.442 +1.34
37.572 +0.07 0.604 +0.96
37.712 +0.01 0.248 -0.44
38.471 -0.39 0.314 +1.52
37.518 +0.13 0.487 0.00
The relaxation didn't finish. Its last structure:
P1; a 6.715, b 11.943, c 28.773, α 87.6, β 88.7, γ 79.0
K 0.361 0.576 0.160
K 0.268 0.799 0.006
K 0.972 0.904 0.325
K 0.948 0.144 0.169
K 0.733 0.232 0.492
K 0.683 0.463 0.335
K 0.377 0.579 0.653
K 0.303 0.793 0.500
K 0.012 0.919 0.822
K 0.990 0.116 0.668
K 0.686 0.249 0.992
K 0.626 0.453 0.841
Po 0.609 0.506 0.052
Po 0.061 0.871 0.118
Po 0.953 0.429 0.127
Po 0.826 0.757 0.452
Po 0.842 0.612 0.211
Po 0.673 0.954 0.028
Po 0.261 0.834 0.218
Po 0.708 0.203 0.279
Po 0.592 0.754 0.296
Po 0.468 0.089 0.119
Po 0.464 0.937 0.378
Po 0.383 0.279 0.195
Po 0.924 0.168 0.379
Po 0.404 0.534 0.442
Po 0.305 0.088 0.470
Po 0.189 0.433 0.279
Po 0.169 0.278 0.041
Po 0.067 0.616 0.365
Po 0.599 0.498 0.543
Po 0.048 0.859 0.606
Po 0.988 0.413 0.632
Po 0.793 0.759 0.951
Po 0.857 0.607 0.708
Po 0.700 0.952 0.532
Po 0.282 0.833 0.719
Po 0.716 0.199 0.774
Po 0.630 0.741 0.796
Po 0.504 0.096 0.621
Po 0.501 0.938 0.875
Po 0.364 0.294 0.697
Po 0.942 0.173 0.886
Po 0.398 0.538 0.950
Po 0.299 0.079 0.962
Po 0.148 0.429 0.788
Po 0.201 0.284 0.541
Po 0.005 0.623 0.861
As 0.929 0.596 0.021
As 0.733 0.776 0.139
As 0.587 0.929 0.190
As 0.244 0.106 0.321
As 0.399 0.264 0.339
As 0.074 0.442 0.470
As 0.930 0.593 0.523
As 0.727 0.773 0.637
As 0.603 0.928 0.691
As 0.396 0.107 0.804
As 0.268 0.260 0.858
As 0.069 0.443 0.969
K has 7 to 9 Po at 3.49–4.24 Å (uncounted ones from 4.23); As has 2 Po at 2.68–2.81 Å; As–As contacts of 2.40–2.47 Å; Po–Po contacts of 3.13–3.23 Å.
By those neighbours, the K polyhedra share corners and edges with one another and form a three-dimensional network; no two As share an anion. All the bonds between cations and anions together form a three-dimensional network.

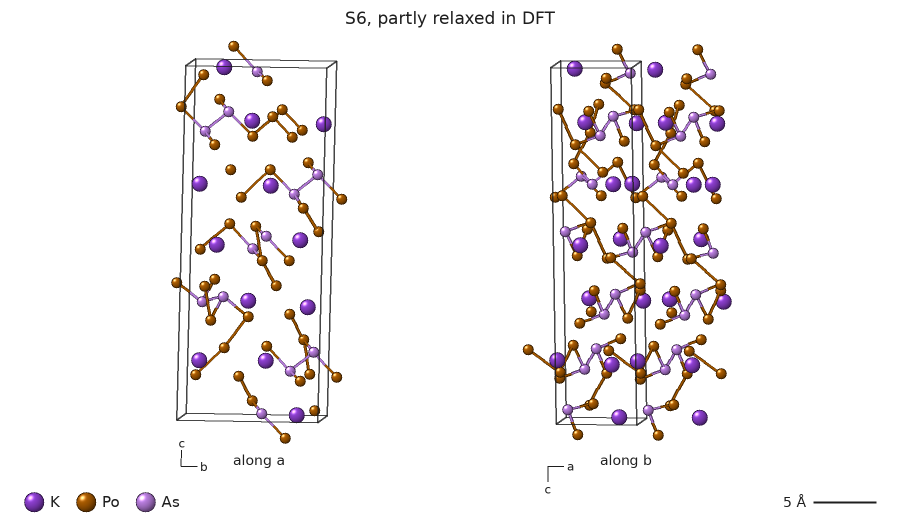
S6, partly relaxed in DFT, seen along a (left) and along b (right), with its conventional cell outlined. The bonds of K are left out.

Volume 37.71 Å³/atom. Energy +10.6 meV/atom above DFT's lowest, where the learned potential had +6.1 above its own lowest of these.
On the final k-mesh, 4×2×1, the largest force is 0.248 eV/Å.
The gap is 0.18 eV, and direct.
The valence top lies at k = (0.250, 0.000, 0.000) in the calculated cell's axes, and is, by the weights at the k-mesh's own edge, 86% Po p, 4% Po s and 4% As p. Its inverse masses along x, y and z are 3.97, 3.71 and 12.01 per electron mass.
The conduction bottom lies at k = (0.250, 0.000, 0.000) in the calculated cell's axes, and is, by the weights at the k-mesh's own edge, 82% Po p, 8% Po s, 4% As p and 3% Po d. Its inverse masses along x, y and z are -5.53, -7.00 and -2.90 per electron mass.
The relaxation and the bands in r²SCAN+rVV10 took 23132 s on 16 CPU cores (Intel(R) Xeon(R) Processor @ 2.80GHz), not counting earlier runs of it.
Its gap in the hybrid couldn't be calculated.
The density of states per eV and atom, smeared by 0.1 eV, against the energy in eV from the valence top. An orbital's share counts only what lies in the atoms' spheres. Energies with no states are left out. Columns: total, As p, Po p.
-5.4: 0.01 0.00 0.00
-5.2: 0.10 0.02 0.03
-5.0: 0.32 0.05 0.10
-4.8: 0.44 0.08 0.14
-4.6: 0.52 0.10 0.15
-4.4: 0.55 0.11 0.16
-4.2: 0.69 0.13 0.21
-4.0: 0.67 0.11 0.21
-3.8: 0.62 0.10 0.20
-3.6: 0.62 0.10 0.21
-3.4: 0.60 0.09 0.20
-3.2: 0.70 0.10 0.25
-3.0: 0.51 0.07 0.18
-2.8: 0.50 0.06 0.18
-2.6: 0.55 0.06 0.20
-2.4: 0.71 0.07 0.26
-2.2: 0.71 0.07 0.27
-2.0: 0.76 0.06 0.30
-1.8: 0.92 0.07 0.38
-1.6: 0.97 0.06 0.42
-1.4: 0.82 0.04 0.36
-1.2: 0.73 0.03 0.33
-1.0: 0.81 0.04 0.37
-0.8: 0.73 0.04 0.34
-0.6: 0.58 0.03 0.28
-0.4: 0.39 0.02 0.19
-0.2: 0.35 0.01 0.18
0.0: 0.13 0.00 0.07
0.2: 0.12 0.00 0.06
0.4: 0.18 0.01 0.08
0.6: 0.22 0.02 0.10
0.8: 0.23 0.03 0.08
1.0: 0.50 0.07 0.18
1.2: 0.61 0.10 0.20
1.4: 0.59 0.11 0.17
1.6: 0.58 0.10 0.19
1.8: 0.60 0.09 0.21
2.0: 0.65 0.11 0.22
2.2: 0.72 0.13 0.23
2.4: 0.65 0.09 0.25
2.6: 0.51 0.07 0.20
2.8: 0.38 0.06 0.13
3.0: 0.58 0.11 0.19
3.2: 0.47 0.09 0.15
3.4: 0.24 0.05 0.06
3.6: 0.15 0.03 0.03
3.8: 0.22 0.03 0.03
4.0: 0.30 0.01 0.03
4.2: 0.38 0.01 0.03
4.4: 0.42 0.01 0.03
4.6: 0.61 0.02 0.04

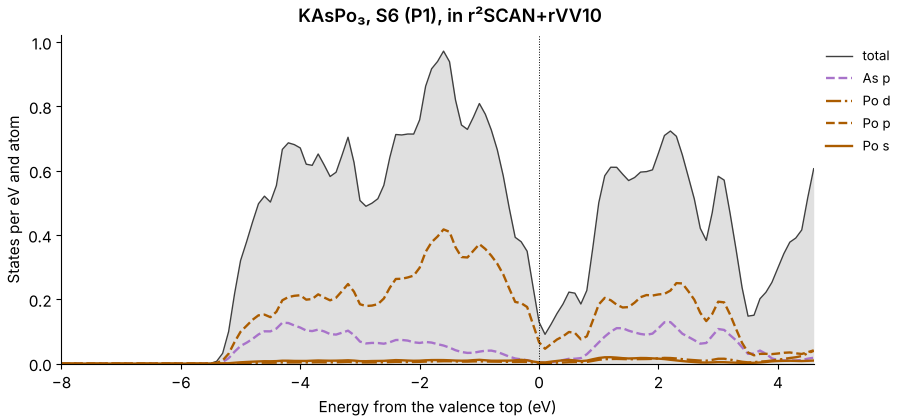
Density of states of S6, smeared by 0.1 eV. The gap on the k-mesh is 0.18 eV. The valence top has most weight on Po p, and the conduction bottom on Po p. No bands along a path were calculated for this cell of 60 atoms.

S7, an ordered state, has 10 atoms in the cell that was calculated.
Its relaxation, from the learned potential's structure, with the volume in Å³/atom, the pressure in GPa, the largest force in eV/Å and the energy in meV/atom above the last step's:
39.333 -0.39 0.343 +1.38
38.551 +0.05 0.484 +2.28
38.366 -0.02 0.575 +5.13
38.856 -0.37 0.443 +0.52
38.044 +0.17 0.420 -0.32
37.848 -0.12 0.488 -1.37
37.594 -0.29 0.295 -2.02
38.152 -0.28 0.386 -4.35
38.090 +0.02 0.513 +2.30
37.501 -0.06 0.254 -5.56
37.803 -0.16 0.276 -8.35
37.393 -0.12 0.295 -8.44
37.640 -0.07 0.147 -9.94
37.448 -0.08 0.162 -10.72
37.385 -0.04 0.096 -11.04
37.348 -0.04 0.113 -11.20
37.271 -0.02 0.065 -11.39
37.200 0.00 0.030 -11.57
37.156 +0.08 0.017 -11.65
37.156 +0.01 0.018 -11.65
36.417 +0.58 0.142 -9.41
37.136 +0.01 0.051 -11.53
37.115 +0.02 0.048 -11.60
37.130 +0.01 0.057 -11.57
37.090 +0.02 0.038 -11.62
37.086 +0.07 0.038 -11.62
37.168 -0.02 0.048 -11.62
37.110 0.00 0.033 -11.63
37.156 +0.10 0.151 +5.35
37.903 -0.38 0.197 +6.81
36.980 0.00 0.284 +5.63
36.950 -0.03 0.269 +5.26
37.219 0.00 0.245 +3.54
37.031 -0.03 0.326 +5.04
37.551 -0.07 0.212 +3.29
37.066 +0.09 0.318 +3.41
37.478 +0.01 0.314 +4.29
37.565 -0.11 0.277 +2.91
37.365 +0.01 0.147 +1.55
37.260 +0.11 0.225 +2.63
37.526 -0.07 0.131 +1.10
37.397 +0.01 0.170 +1.24
37.385 +0.01 0.081 +0.33
37.455 +0.02 0.046 +0.40
37.427 -0.01 0.060 +0.13
37.466 +0.05 0.041 +0.08
37.519 -0.02 0.019 0.00
Relaxed:
P1; a 6.450, b 7.064, c 9.661, α 103.3, β 99.1, γ 114.0
K 0.083 0.034 0.759
K 0.903 0.912 0.207
Po 0.483 0.874 0.621
Po 0.502 0.070 0.349
Po 0.480 0.597 0.852
Po 0.060 0.442 0.163
Po 0.924 0.504 0.807
Po 0.504 0.347 0.118
As 0.164 0.453 0.459
As 0.820 0.491 0.510
K has 6 Po at 3.48–3.80 Å; As has 2 Po at 2.71–2.82 Å; As–As contacts of 2.45 Å.
By those neighbours, the K polyhedra share corners and edges with one another and form sheets; no two As share an anion. All the bonds between cations and anions together form a three-dimensional network.

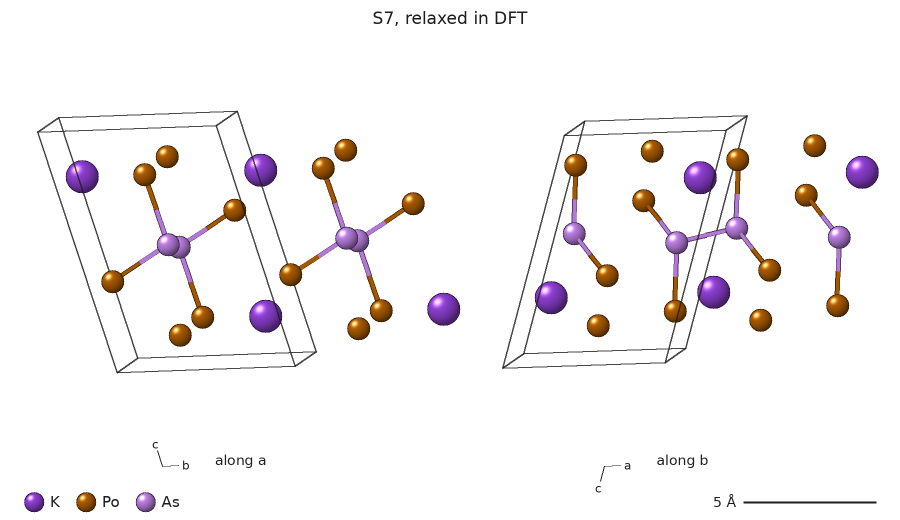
S7, relaxed in DFT, seen along a (left) and along b (right), with its conventional cell outlined. The bonds of K are left out.

Volume 37.52 Å³/atom. Energy +12.9 meV/atom above DFT's lowest, where the learned potential had +6.5 above its own lowest of these.
On the final k-mesh, 6×6×4, the largest force is 0.023 eV/Å.
It is a metal, with 0.157 states per eV and atom at the Fermi level, whose weight in the atoms' spheres is 74% Po p, 12% As p, 8% Po s and 3% Po d.
The relaxation and the bands in r²SCAN+rVV10 took 4771 s on 60 CPU cores (Intel(R) Xeon(R) Processor), not counting earlier runs of it.
The bands nearest the Fermi level, in eV from it:
Γ: -2.39 -2.13 -2.11 -1.52 -1.23 -1.22 -1.01 -0.57 1.13 1.42 1.93 2.06 2.24 2.40 3.09 3.18
X: -2.21 -2.10 -1.87 -1.80 -1.70 -1.17 -0.89 -0.63 -0.53 -0.41 1.26 1.67 1.83 2.23 2.65 2.73
Y: -2.61 -2.29 -1.86 -1.66 -1.53 -0.65 -0.59 0.00 0.73 1.00 1.73 1.88 2.33 2.61 3.09 3.47
Z: -2.84 -2.28 -1.67 -1.39 -1.35 -1.20 -0.76 0.93 1.09 1.25 1.77 1.84 2.01 2.60 2.62 3.40
R_2: -2.04 -1.93 -1.69 -1.47 -1.42 -1.21 -0.97 -0.68 -0.66 -0.38 0.67 1.32 1.88 2.05 2.88 2.92
T_2: -2.31 -2.23 -1.67 -1.52 -1.48 -1.05 -0.81 -0.77 0.44 1.25 1.77 2.10 2.36 2.91 3.10 3.58
U_2: -2.39 -2.21 -2.05 -1.97 -1.15 -1.05 -0.81 -0.50 -0.48 0.56 1.16 1.47 1.56 1.99 2.47 2.68
V_2: -2.25 -2.21 -2.03 -1.48 -1.43 -1.29 -0.71 -0.65 -0.45 0.57 0.97 1.07 1.56 1.82 2.09 2.88
0.25 of the way from Γ to X: -2.27 -2.11 -2.02 -1.65 -1.37 -1.13 -1.05 -0.61 1.00 1.46 1.79 2.06 2.21 2.34 3.00 3.26
0.5 of the way from Γ to X: -2.39 -2.01 -1.90 -1.81 -1.49 -1.25 -1.14 -0.69 0.90 1.03 1.65 1.69 2.04 2.29 2.75 2.98
0.75 of the way from Γ to X: -2.48 -2.06 -1.86 -1.72 -1.48 -1.43 -1.13 -0.86 0.04 0.56 1.24 1.58 1.96 2.28 2.53 2.87
0.25 of the way from Y to Γ: -2.57 -2.27 -1.92 -1.71 -1.54 -0.75 -0.64 0.10 0.75 1.03 1.67 1.94 2.34 2.59 3.12 3.38
0.5 of the way from Y to Γ: -2.41 -2.23 -2.12 -1.72 -1.56 -0.83 -0.80 -0.02 0.83 1.26 1.64 2.06 2.30 2.54 3.10 3.29
0.75 of the way from Y to Γ: -2.35 -2.21 -2.09 -1.66 -1.46 -1.01 -0.88 -0.39 1.01 1.44 1.75 2.14 2.21 2.47 3.08 3.21
0.25 of the way from Γ to Z: -2.37 -2.12 -2.04 -1.65 -1.31 -1.09 -0.90 -0.44 0.98 1.52 1.92 2.05 2.23 2.47 2.93 3.39
0.5 of the way from Γ to Z: -2.43 -2.13 -1.91 -1.77 -1.32 -0.97 -0.84 -0.03 0.94 1.57 1.89 2.04 2.19 2.46 2.79 3.42
0.75 of the way from Γ to Z: -2.77 -2.18 -1.79 -1.60 -1.30 -1.08 -0.76 0.48 1.09 1.46 1.78 1.97 2.05 2.52 2.69 3.40
0.25 of the way from R_2 to Γ: -2.44 -2.14 -1.65 -1.56 -1.40 -1.28 -1.08 -0.34 0.14 0.40 0.72 1.29 2.03 2.20 2.46 2.92
0.5 of the way from R_2 to Γ: -2.71 -2.21 -1.90 -1.65 -1.55 -1.24 -0.83 0.36 0.81 1.05 1.25 1.46 1.82 2.28 2.67 2.88
0.75 of the way from R_2 to Γ: -2.42 -2.20 -2.04 -1.78 -1.56 -1.09 -0.84 -0.01 0.97 1.36 1.72 1.96 2.11 2.33 2.99 3.10
0.25 of the way from Γ to T_2: -2.40 -2.19 -2.07 -1.75 -1.33 -1.12 -0.86 -0.02 1.07 1.31 1.80 1.96 2.24 2.40 2.99 3.27
0.5 of the way from Γ to T_2: -2.61 -2.32 -1.90 -1.71 -1.27 -1.01 -0.90 0.71 0.81 1.08 1.46 1.88 2.32 2.37 3.07 3.38
0.75 of the way from Γ to T_2: -2.43 -2.27 -1.87 -1.59 -1.24 -0.95 -0.84 -0.27 0.57 1.14 1.81 2.06 2.37 2.55 3.09 3.47
0.25 of the way from U_2 to Γ: -2.44 -2.10 -2.03 -1.78 -1.42 -1.36 -0.96 -0.13 0.40 0.57 1.15 1.41 1.82 2.19 2.40 2.71
0.5 of the way from U_2 to Γ: -2.31 -2.10 -1.92 -1.78 -1.65 -1.37 -0.92 -0.04 0.88 1.17 1.42 1.65 2.05 2.27 2.71 2.83
0.75 of the way from U_2 to Γ: -2.34 -2.11 -2.00 -1.65 -1.44 -1.27 -0.93 -0.38 1.14 1.36 1.77 2.08 2.10 2.36 3.00 3.16
0.25 of the way from Γ to V_2: -2.24 -2.16 -2.05 -1.74 -1.34 -1.23 -0.86 -0.52 1.13 1.38 1.63 1.98 2.21 2.39 3.03 3.24
0.5 of the way from Γ to V_2: -2.37 -2.28 -2.07 -1.70 -1.49 -1.33 -0.96 -0.12 0.77 1.13 1.23 1.67 1.96 2.18 2.73 2.97
0.75 of the way from Γ to V_2: -2.35 -2.12 -2.10 -1.70 -1.41 -1.22 -1.11 -0.23 0.41 0.49 0.91 1.42 1.56 1.94 2.26 2.90
The density of states per eV and atom, smeared by 0.1 eV, against the energy in eV from the Fermi level. An orbital's share counts only what lies in the atoms' spheres. Energies with no states are left out. Columns: total, K s, K d, As p, Po p, Po d.
-5.6: 0.01 0.00 0.00 0.00 0.00 0.00
-5.4: 0.09 0.00 0.00 0.01 0.03 0.00
-5.2: 0.26 0.00 0.00 0.04 0.08 0.00
-5.0: 0.41 0.00 0.00 0.07 0.13 0.00
-4.8: 0.52 0.00 0.00 0.10 0.15 0.00
-4.6: 0.45 0.00 0.00 0.07 0.14 0.00
-4.4: 0.60 0.00 0.00 0.10 0.19 0.00
-4.2: 0.75 0.00 0.00 0.12 0.24 0.00
-4.0: 0.65 0.00 0.00 0.11 0.21 0.00
-3.8: 0.68 0.00 0.00 0.13 0.21 0.00
-3.6: 0.69 0.00 0.00 0.12 0.22 0.00
-3.4: 0.63 0.00 0.00 0.09 0.22 0.00
-3.2: 0.55 0.00 0.00 0.07 0.21 0.00
-3.0: 0.50 0.01 0.00 0.06 0.18 0.00
-2.8: 0.67 0.01 0.00 0.08 0.24 0.00
-2.6: 0.65 0.01 0.00 0.06 0.24 0.00
-2.4: 0.69 0.01 0.00 0.06 0.27 0.01
-2.2: 0.84 0.01 0.00 0.06 0.34 0.01
-2.0: 0.85 0.01 0.00 0.06 0.35 0.01
-1.8: 0.84 0.01 0.00 0.06 0.35 0.01
-1.6: 0.90 0.01 0.01 0.05 0.39 0.01
-1.4: 0.85 0.01 0.01 0.04 0.38 0.01
-1.2: 0.69 0.00 0.01 0.03 0.32 0.01
-1.0: 0.72 0.00 0.01 0.04 0.33 0.01
-0.8: 0.57 0.00 0.00 0.04 0.26 0.01
-0.6: 0.43 0.00 0.00 0.02 0.21 0.01
-0.4: 0.26 0.00 0.00 0.01 0.13 0.00
-0.2: 0.17 0.00 0.00 0.01 0.08 0.00
0.0: 0.14 0.00 0.00 0.01 0.06 0.00
0.2: 0.20 0.00 0.00 0.01 0.09 0.00
0.4: 0.27 0.00 0.00 0.02 0.12 0.01
0.6: 0.33 0.00 0.00 0.04 0.14 0.01
0.8: 0.47 0.00 0.00 0.06 0.19 0.01
1.0: 0.52 0.01 0.00 0.09 0.17 0.01
1.2: 0.56 0.01 0.01 0.11 0.16 0.01
1.4: 0.55 0.00 0.01 0.10 0.17 0.01
1.6: 0.46 0.00 0.00 0.06 0.17 0.01
1.8: 0.52 0.00 0.01 0.06 0.21 0.01
2.0: 0.68 0.01 0.01 0.09 0.24 0.02
2.2: 0.78 0.01 0.01 0.11 0.27 0.02
2.4: 0.66 0.01 0.01 0.11 0.22 0.01
2.6: 0.42 0.00 0.00 0.06 0.18 0.01
2.8: 0.50 0.00 0.01 0.07 0.22 0.01
3.0: 0.55 0.01 0.01 0.11 0.19 0.01
3.2: 0.34 0.01 0.00 0.08 0.07 0.01
3.4: 0.31 0.02 0.01 0.04 0.03 0.01
3.6: 0.40 0.03 0.02 0.04 0.03 0.02
3.8: 0.40 0.04 0.03 0.02 0.03 0.01
4.0: 0.31 0.03 0.02 0.01 0.03 0.01
4.2: 0.49 0.04 0.03 0.02 0.04 0.03
4.4: 0.54 0.03 0.04 0.02 0.04 0.03
4.6: 0.61 0.04 0.04 0.02 0.04 0.04
4.8: 0.71 0.05 0.06 0.02 0.05 0.05
5.0: 0.75 0.04 0.07 0.02 0.06 0.05
5.2: 0.80 0.04 0.08 0.02 0.06 0.05

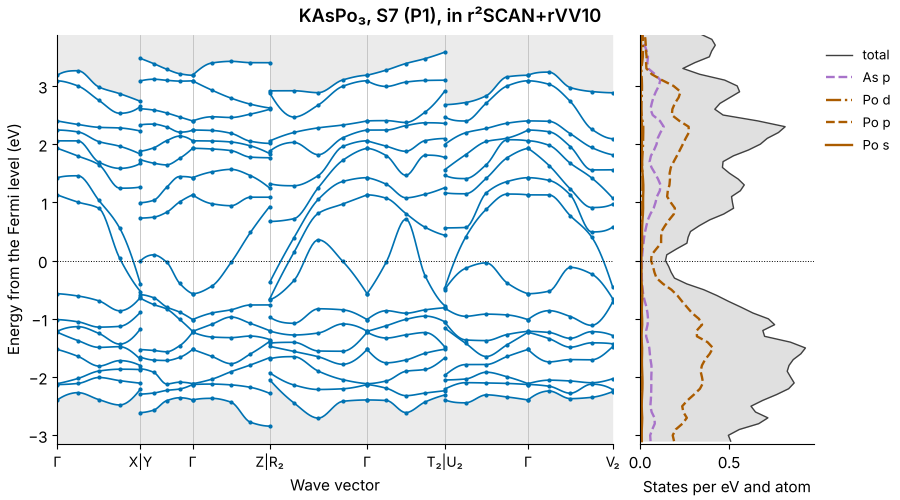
Bands and density of states of S7, in its cell of 10 atoms. It is a metal. Dots are calculated levels and lines join them in order of energy; only 16 bands round the Fermi level were kept, and any others lie in the grey areas.

S8, an ordered state, has 60 atoms in the cell that was calculated.
Its relaxation, from the learned potential's structure, with the volume in Å³/atom, the pressure in GPa, the largest force in eV/Å and the energy in meV/atom above the last step's:
39.473 -0.27 0.382 +10.09
38.688 +0.09 0.460 +9.52
38.440 -0.02 0.329 +5.94
38.094 -0.02 0.294 +4.11
37.819 +0.09 0.415 +3.51
37.664 +0.16 0.546 +3.51
37.929 -0.02 0.603 +2.12
37.929 -0.01 0.602 +2.11
37.175 +0.38 0.693 +3.95
37.912 +0.08 0.677 +1.45
37.833 +0.09 0.653 +1.55
37.912 +0.08 0.676 +1.45
37.158 +0.47 0.611 +3.26
37.709 +0.05 0.452 +1.82
37.912 +0.02 0.528 +0.75
37.912 +0.06 0.529 +0.76
37.158 +0.44 0.590 +2.43
37.808 +0.01 0.410 +0.20
37.770 -0.02 0.487 +0.19
37.663 +0.14 0.540 +0.78
37.756 +0.02 0.660 0.00
The relaxation didn't finish. Its last structure:
P1; a 11.897, b 13.423, c 15.852, α 65.8, β 86.7, γ 78.8
K 0.565 0.841 0.683
K 0.817 0.667 0.982
K 0.917 0.844 0.351
K 0.136 0.147 0.648
K 0.231 0.323 0.015
K 0.478 0.142 0.327
K 0.579 0.350 0.675
K 0.773 0.170 0.982
K 0.899 0.357 0.342
K 0.130 0.643 0.657
K 0.263 0.824 0.012
K 0.464 0.649 0.318
Po 0.529 0.853 0.897
Po 0.864 0.648 0.765
Po 0.417 0.124 0.732
Po 0.766 0.370 0.092
Po 0.612 0.136 0.579
Po 0.959 0.901 0.929
Po 0.832 0.852 0.568
Po 0.204 0.150 0.427
Po 0.766 0.106 0.412
Po 0.098 0.856 0.754
Po 0.944 0.134 0.247
Po 0.280 0.871 0.600
Po 0.164 0.349 0.230
Po 0.513 0.139 0.107
Po 0.073 0.099 0.069
Po 0.423 0.859 0.415
Po 0.278 0.620 0.908
Po 0.627 0.879 0.264
Po 0.490 0.358 0.889
Po 0.873 0.142 0.769
Po 0.418 0.606 0.730
Po 0.777 0.878 0.076
Po 0.618 0.633 0.577
Po 0.952 0.370 0.931
Po 0.844 0.344 0.567
Po 0.200 0.636 0.440
Po 0.750 0.633 0.392
Po 0.098 0.355 0.757
Po 0.948 0.644 0.238
Po 0.288 0.380 0.595
Po 0.170 0.857 0.220
Po 0.552 0.640 0.100
Po 0.098 0.606 0.070
Po 0.424 0.360 0.418
Po 0.272 0.119 0.913
Po 0.614 0.389 0.262
As 0.600 0.999 0.946
As 0.772 0.008 0.720
As 0.930 0.986 0.617
As 0.114 0.008 0.382
As 0.268 0.989 0.275
As 0.440 0.997 0.051
As 0.603 0.544 0.978
As 0.780 0.505 0.718
As 0.934 0.484 0.614
As 0.104 0.507 0.383
As 0.258 0.488 0.278
As 0.445 0.446 0.017
K has 7 or 8 Po at 3.45–4.22 Å (uncounted ones from 4.21); As has 2 Po at 2.67–2.82 Å; As–As contacts of 2.40–2.47 Å; Po–Po contacts of 3.05–3.24 Å.
By those neighbours, the K polyhedra share corners and edges with one another and form a three-dimensional network; no two As share an anion. All the bonds between cations and anions together form a three-dimensional network.

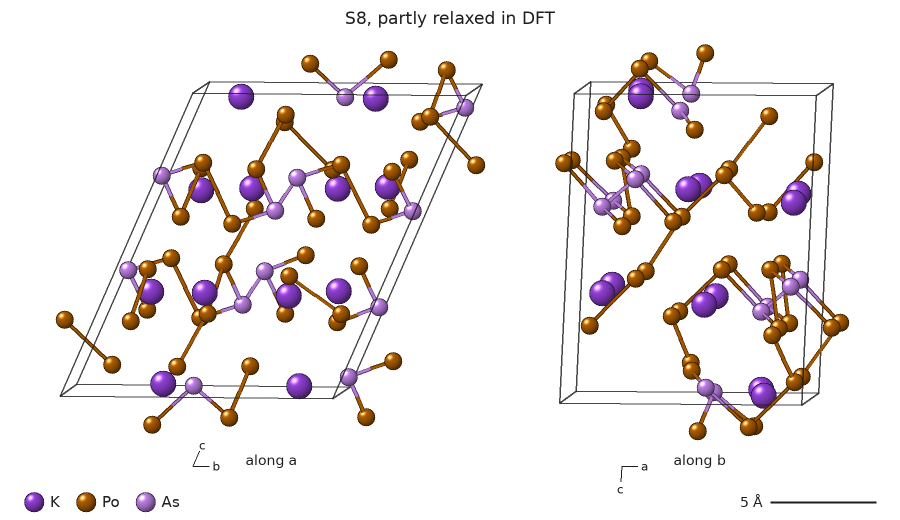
S8, partly relaxed in DFT, seen along a (left) and along b (right), with its conventional cell outlined. The bonds of K are left out.

Volume 37.76 Å³/atom. Energy +9.6 meV/atom above DFT's lowest, where the learned potential had +6.7 above its own lowest of these.
On the final k-mesh, 2×2×2, the largest force is 0.662 eV/Å.
It is a metal, with 0.085 states per eV and atom at the Fermi level, whose weight in the atoms' spheres is 79% Po p, 8% As p and 7% Po s.
The relaxation and the bands in r²SCAN+rVV10 took 7477 s on 16 CPU cores (AMD EPYC), not counting earlier runs of it.
The density of states per eV and atom, smeared by 0.1 eV, against the energy in eV from the Fermi level. An orbital's share counts only what lies in the atoms' spheres. Energies with no states are left out. Columns: total, As p, Po p.
-5.4: 0.04 0.01 0.01
-5.2: 0.25 0.04 0.08
-5.0: 0.36 0.06 0.11
-4.8: 0.54 0.10 0.16
-4.6: 0.53 0.10 0.15
-4.4: 0.67 0.13 0.20
-4.2: 0.66 0.11 0.20
-4.0: 0.64 0.11 0.20
-3.8: 0.60 0.10 0.20
-3.6: 0.55 0.09 0.18
-3.4: 0.62 0.09 0.22
-3.2: 0.67 0.08 0.25
-3.0: 0.51 0.06 0.19
-2.8: 0.60 0.08 0.21
-2.6: 0.60 0.07 0.22
-2.4: 0.68 0.06 0.26
-2.2: 0.80 0.07 0.31
-2.0: 0.91 0.07 0.37
-1.8: 0.89 0.06 0.38
-1.6: 0.84 0.05 0.36
-1.4: 0.74 0.04 0.33
-1.2: 0.73 0.03 0.33
-1.0: 0.76 0.04 0.35
-0.8: 0.71 0.04 0.33
-0.6: 0.52 0.02 0.25
-0.4: 0.35 0.01 0.18
-0.2: 0.19 0.01 0.10
0.0: 0.05 0.00 0.02
0.2: 0.12 0.01 0.05
0.4: 0.31 0.02 0.14
0.6: 0.24 0.03 0.09
0.8: 0.42 0.05 0.17
1.0: 0.53 0.08 0.19
1.2: 0.61 0.12 0.18
1.4: 0.55 0.10 0.16
1.6: 0.56 0.09 0.19
1.8: 0.59 0.09 0.20
2.0: 0.69 0.12 0.22
2.2: 0.67 0.10 0.24
2.4: 0.62 0.10 0.22
2.6: 0.46 0.08 0.16
2.8: 0.44 0.07 0.16
3.0: 0.46 0.08 0.16
3.2: 0.42 0.09 0.12
3.4: 0.25 0.05 0.06
3.6: 0.21 0.02 0.03
3.8: 0.25 0.01 0.03
4.0: 0.36 0.01 0.03
4.2: 0.37 0.01 0.03
4.4: 0.55 0.02 0.04

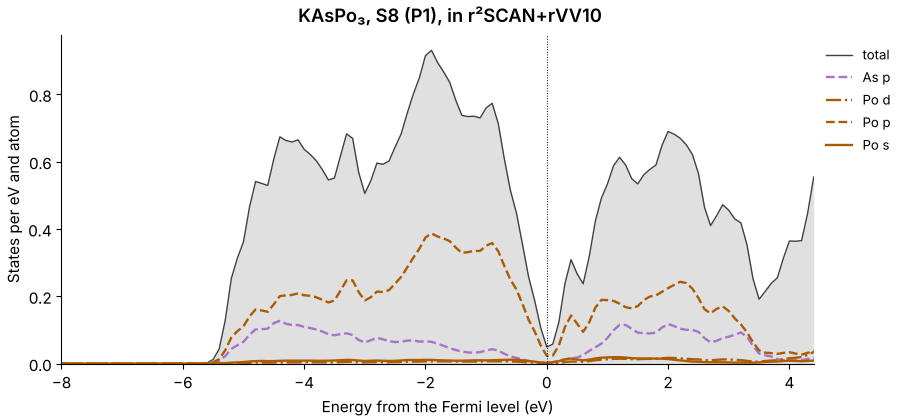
Density of states of S8, smeared by 0.1 eV. It is a metal. No bands along a path were calculated for this cell of 60 atoms.

S9, an ordered state, has 30 atoms in the cell that was calculated.
Its relaxation, from the learned potential's structure, with the volume in Å³/atom, the pressure in GPa, the largest force in eV/Å and the energy in meV/atom above the last step's:
39.076 -0.32 0.347 +7.21
38.299 +0.07 0.382 +7.86
38.524 -0.10 0.451 +3.67
38.126 -0.08 0.230 +0.67
37.755 -0.04 0.292 -1.16
37.497 -0.11 0.380 +0.56
37.346 +0.02 0.276 -1.99
37.346 +0.03 0.275 -1.99
36.603 +0.56 0.330 +0.08
37.384 -0.06 0.271 -0.55
37.402 -0.03 0.651 +0.40
37.151 +0.07 0.352 -1.79
37.257 -0.08 0.302 -0.90
37.164 -0.09 0.308 -2.62
37.114 -0.04 0.308 -2.06
37.137 +0.09 0.437 -1.12
36.892 +0.11 0.479 -0.93
37.166 -0.01 0.290 -1.94
37.093 +0.02 0.566 -0.67
36.866 +0.18 0.360 -1.34
37.159 -0.10 0.254 -2.78
36.835 +0.23 0.385 -1.14
37.159 -0.02 0.378 +15.31
37.906 -0.37 0.402 +17.11
36.907 +0.15 0.459 +13.75
36.700 +0.23 0.512 +14.16
37.043 -0.10 0.224 +11.66
37.105 -0.03 0.413 +13.94
36.639 +0.19 0.323 +12.56
36.947 -0.01 0.241 +11.50
36.947 -0.01 0.360 +1.16
36.212 +0.42 0.388 +2.00
36.678 +0.16 0.535 -0.11
36.900 +0.11 0.430 +1.53
36.972 +0.04 0.505 +0.89
36.678 +0.16 0.533 -0.11
35.949 +0.65 0.459 +1.67
36.868 +0.19 0.680 +2.18
36.872 -0.01 0.449 +0.71
37.103 -0.09 0.485 -1.19
37.320 -0.18 0.269 -2.70
37.068 0.00 0.535 +0.17
36.911 +0.13 0.656 +2.36
36.835 +0.10 0.329 -0.89
36.893 0.00 0.271 -2.00
36.829 +0.32 0.481 +1.52
37.024 -0.03 0.327 -1.17
36.858 +0.10 0.371 -0.38
37.027 +0.16 0.487 -0.67
37.320 -0.14 0.326 +14.31
36.579 +0.36 0.404 +15.59
37.342 -0.14 0.361 +14.66
36.998 +0.02 0.537 +15.46
37.320 -0.19 0.266 -2.70
36.579 +0.32 0.345 -1.41
37.209 -0.09 0.374 +0.09
37.083 +0.14 1.023 +0.61
36.865 +0.15 0.505 +1.02
36.905 +0.14 0.633 +3.51
37.106 +0.01 0.459 +2.05
36.950 +0.17 0.447 +0.67
36.916 +0.07 0.524 0.00
The relaxation didn't finish. Its last structure:
P1; a 6.578, b 9.575, c 18.148, α 82.2, β 86.2, γ 81.8
K 0.254 0.828 0.885
K 0.136 0.759 0.432
K 0.815 0.166 0.564
K 0.839 0.116 0.112
K 0.526 0.518 0.240
K 0.413 0.455 0.787
Po 0.351 0.026 0.578
Po 0.886 0.576 0.758
Po 0.358 0.104 0.748
Po 0.362 0.552 0.588
Po 0.861 0.056 0.758
Po 0.870 0.527 0.583
Po 0.049 0.372 0.239
Po 0.609 0.910 0.432
Po 0.921 0.428 0.415
Po 0.231 0.902 0.241
Po 0.421 0.375 0.430
Po 0.731 0.856 0.260
Po 0.785 0.698 0.914
Po 0.305 0.256 0.095
Po 0.787 0.751 0.087
Po 0.784 0.227 0.912
Po 0.294 0.730 0.084
Po 0.294 0.178 0.918
As 0.305 0.782 0.671
As 0.928 0.825 0.672
As 0.145 0.123 0.330
As 0.505 0.154 0.340
As 0.731 0.449 0.001
As 0.355 0.497 0.002
K has 6 to 8 Po at 3.45–4.17 Å; As has 2 Po at 2.71–2.85 Å; As–As contacts of 2.45–2.46 Å; Po–Po contacts of 3.20 Å.
By those neighbours, the K polyhedra share corners and edges with one another and form a three-dimensional network; no two As share an anion. All the bonds between cations and anions together form a three-dimensional network.

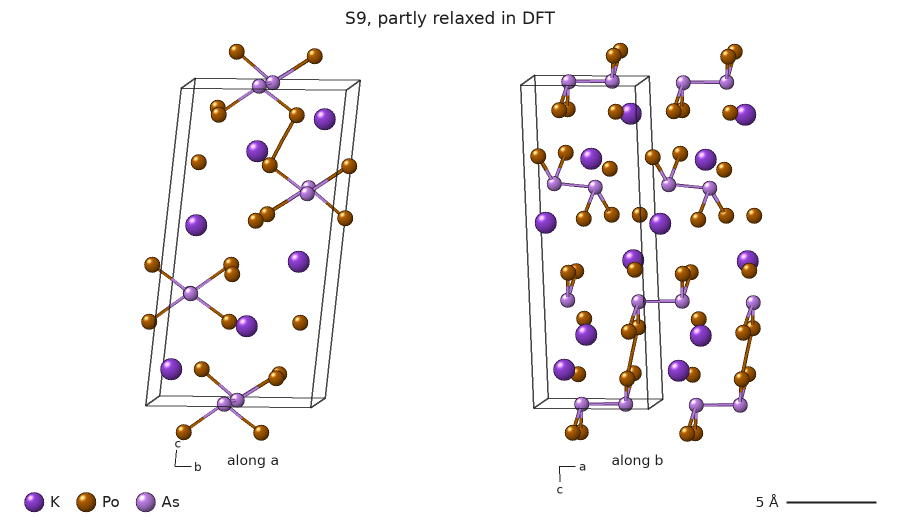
S9, partly relaxed in DFT, seen along a (left) and along b (right), with its conventional cell outlined. The bonds of K are left out.

Volume 37.32 Å³/atom. Energy +20.5 meV/atom above DFT's lowest, where the learned potential had +6.9 above its own lowest of these.
On the final k-mesh, 5×4×2, the largest force is 0.326 eV/Å.
It is a metal, with 0.281 states per eV and atom at the Fermi level, whose weight in the atoms' spheres is 82% Po p, 7% Po s, 5% As p and 3% Po d.
The relaxation and the bands in r²SCAN+rVV10 took 20320 s on 16 CPU cores (AMD EPYC), not counting earlier runs of it.
The bands nearest the Fermi level, in eV from it:
Γ: -1.26 -1.21 -1.00 -0.87 -0.80 -0.68 -0.56 -0.51 0.23 0.32 0.71 0.78 1.05 1.09 1.17 1.62
X: -1.39 -1.34 -1.19 -1.12 -1.11 -1.05 -0.99 -0.90 -0.72 -0.70 -0.62 -0.61 -0.47 -0.35 -0.15 0.75
Y: -1.16 -1.09 -1.05 -1.03 -1.02 -0.82 -0.58 -0.47 0.31 0.46 0.55 0.94 1.10 1.18 1.40 1.52
Z: -1.26 -1.21 -1.14 -1.10 -0.84 -0.78 -0.68 -0.20 -0.02 0.86 0.89 0.94 1.05 1.10 1.22 1.30
R: -1.37 -1.24 -1.21 -1.13 -1.09 -1.03 -0.87 -0.82 -0.75 -0.70 -0.68 -0.66 -0.58 -0.50 0.09 0.31
T: -1.17 -1.12 -1.02 -0.74 -0.65 -0.61 -0.53 -0.46 -0.17 0.23 0.86 0.88 1.09 1.12 1.45 1.48
U: -1.29 -1.20 -1.19 -1.14 -1.07 -1.01 -0.92 -0.79 -0.76 -0.74 -0.69 -0.64 -0.60 -0.52 0.13 0.27
V: -1.39 -1.34 -1.25 -1.17 -1.03 -1.01 -0.98 -0.82 -0.75 -0.68 -0.65 -0.60 -0.51 -0.40 -0.21 0.67
0.5 of the way from Γ to X: -1.36 -1.31 -1.14 -1.11 -0.94 -0.80 -0.69 -0.52 -0.02 0.52 0.60 0.69 0.77 0.98 1.02 1.08
0.5 of the way from Y to Γ: -1.23 -1.16 -1.06 -0.91 -0.82 -0.70 -0.56 -0.41 -0.14 0.59 0.81 0.95 0.99 1.11 1.19 1.51
0.5 of the way from Γ to Z: -1.28 -1.17 -0.96 -0.91 -0.79 -0.76 -0.59 -0.34 -0.08 0.57 0.71 0.94 1.00 1.13 1.42 1.51
0.5 of the way from R to Γ: -1.34 -1.31 -1.17 -1.12 -0.98 -0.88 -0.67 -0.56 -0.18 0.55 0.69 0.77 0.87 0.99 1.09 1.14
0.5 of the way from Γ to T: -1.27 -1.14 -1.07 -1.00 -0.88 -0.75 -0.69 -0.35 0.11 0.64 0.80 0.88 1.05 1.10 1.34 1.43
0.5 of the way from U to Γ: -1.34 -1.30 -1.24 -1.08 -0.90 -0.86 -0.62 -0.57 0.07 0.23 0.67 0.74 0.80 0.97 1.08 1.13
0.5 of the way from Γ to V: -1.36 -1.34 -1.19 -1.11 -0.94 -0.81 -0.64 -0.50 -0.10 0.52 0.61 0.69 0.73 0.96 1.01 1.05
The density of states per eV and atom, smeared by 0.1 eV, against the energy in eV from the Fermi level. An orbital's share counts only what lies in the atoms' spheres. Energies with no states are left out. Columns: total, K s, K d, As p, Po p, Po d.
-5.6: 0.01 0.00 0.00 0.00 0.00 0.00
-5.4: 0.11 0.00 0.00 0.02 0.04 0.00
-5.2: 0.27 0.00 0.00 0.05 0.08 0.00
-5.0: 0.38 0.00 0.00 0.07 0.12 0.00
-4.8: 0.42 0.00 0.00 0.08 0.12 0.00
-4.6: 0.50 0.00 0.00 0.09 0.15 0.00
-4.4: 0.54 0.00 0.00 0.09 0.17 0.00
-4.2: 0.76 0.00 0.00 0.13 0.24 0.00
-4.0: 0.70 0.00 0.00 0.12 0.22 0.00
-3.8: 0.71 0.00 0.00 0.13 0.22 0.00
-3.6: 0.67 0.00 0.00 0.11 0.22 0.00
-3.4: 0.63 0.00 0.00 0.09 0.22 0.00
-3.2: 0.56 0.00 0.00 0.07 0.21 0.00
-3.0: 0.58 0.01 0.00 0.06 0.22 0.00
-2.8: 0.53 0.01 0.00 0.05 0.20 0.00
-2.6: 0.67 0.01 0.00 0.07 0.24 0.00
-2.4: 0.73 0.01 0.00 0.07 0.27 0.01
-2.2: 0.81 0.01 0.00 0.07 0.32 0.01
-2.0: 0.87 0.01 0.00 0.06 0.36 0.01
-1.8: 0.91 0.01 0.01 0.06 0.39 0.01
-1.6: 0.83 0.00 0.01 0.05 0.36 0.01
-1.4: 0.81 0.00 0.01 0.04 0.36 0.01
-1.2: 0.75 0.00 0.01 0.04 0.34 0.01
-1.0: 0.66 0.00 0.01 0.04 0.30 0.01
-0.8: 0.48 0.00 0.00 0.03 0.22 0.00
-0.6: 0.46 0.00 0.00 0.02 0.22 0.01
-0.4: 0.33 0.00 0.00 0.01 0.16 0.00
-0.2: 0.19 0.00 0.00 0.01 0.09 0.00
0.0: 0.30 0.00 0.00 0.01 0.15 0.01
0.2: 0.30 0.00 0.00 0.01 0.15 0.01
0.4: 0.14 0.00 0.00 0.01 0.06 0.00
0.6: 0.21 0.00 0.00 0.03 0.08 0.00
0.8: 0.36 0.00 0.00 0.06 0.12 0.01
1.0: 0.55 0.01 0.00 0.09 0.18 0.01
1.2: 0.67 0.01 0.01 0.11 0.21 0.01
1.4: 0.59 0.00 0.01 0.10 0.20 0.01
1.6: 0.59 0.00 0.01 0.09 0.21 0.01
1.8: 0.64 0.00 0.01 0.09 0.23 0.02
2.0: 0.83 0.01 0.01 0.14 0.27 0.02
2.2: 0.65 0.00 0.01 0.11 0.23 0.01
2.4: 0.34 0.00 0.00 0.03 0.15 0.01
2.6: 0.38 0.00 0.00 0.05 0.17 0.01
2.8: 0.49 0.01 0.01 0.08 0.18 0.01
3.0: 0.56 0.01 0.01 0.13 0.16 0.01
3.2: 0.33 0.01 0.00 0.07 0.09 0.01
3.4: 0.18 0.02 0.00 0.03 0.03 0.01
3.6: 0.25 0.03 0.01 0.03 0.03 0.01
3.8: 0.38 0.05 0.02 0.04 0.04 0.01
4.0: 0.37 0.05 0.02 0.02 0.03 0.02
4.2: 0.43 0.04 0.03 0.01 0.03 0.02
4.4: 0.61 0.04 0.04 0.02 0.04 0.04
4.6: 0.80 0.05 0.06 0.02 0.06 0.05

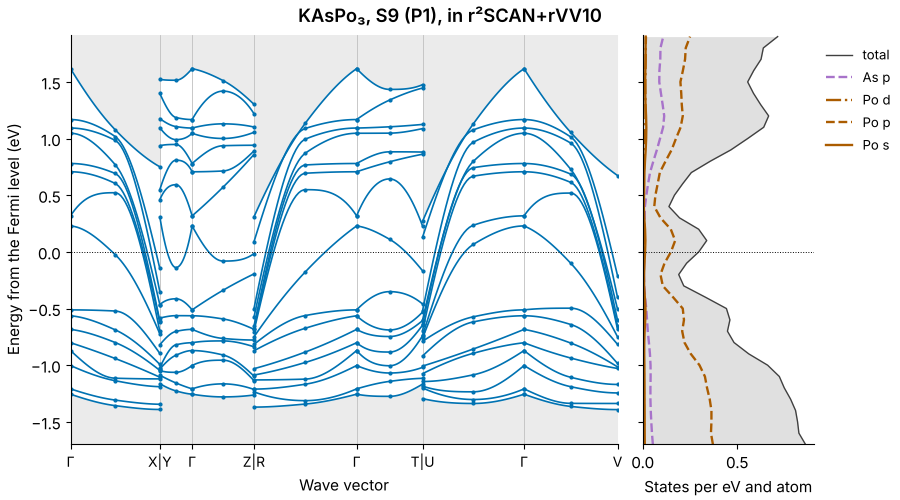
Bands and density of states of S9, in its cell of 30 atoms. It is a metal. Dots are calculated levels and lines join them in order of energy; only 16 bands round the Fermi level were kept, and any others lie in the grey areas.
